# The electronic structure of Zr5Se4Xe12N24Cl12, state by state

The nominal charges in Zr5Se4Xe12N24Cl12 are Zr +4, Se +4, Xe +4, N -3 and Cl -1. A search with a learned interatomic potential found its low states, of which a few were chosen to stand for the rest. The states were relaxed in DFT (VASP 6.6.1, r²SCAN+rVV10, PAW, a cutoff of 600 eV, no spin-orbit coupling and no U), keeping their symmetry. They were picked by the potential's energies, as the lowest states of the close polymorphs and of some unlike ones, with samples of the orderings, so some low states are left out. The relaxations used a coarser k-mesh than the final energies and bands. A structure is given by its space group, its conventional cell in Å and degrees, and one atom of each site, with its Wyckoff position and fractional coordinates. Wave vectors and meshes refer to the primitive cell that was calculated, which isn't always the one printed. An atom's neighbours are those within 1.2 times the distance of its nearest, with each distance scaled by the two atoms' covalent radii, and any within the sum of those radii.

F1-1, one ordering of polymorph F1, has 57 atoms in the cell that was calculated.
Its relaxation, from the learned potential's structure, with the volume in Å³/atom, the pressure in GPa, the largest force in eV/Å and the energy in meV/atom above the last step's:
31.767 +0.18 0.215 +0.57
31.135 +0.32 0.225 +0.74
31.632 -0.02 0.041 +0.07
31.572 -0.03 0.054 +0.07
31.602 -0.01 0.017 0.00
Relaxed:
P1; a 10.485, b 13.234, c 13.656, α 76.1, β 78.5, γ 85.5
Zr 0.508 0.146 0.760
Zr 0.769 0.927 0.730
Zr 0.114 0.791 0.753
Zr 0.375 0.571 0.727
Zr 0.441 0.860 0.741
Se 0.209 0.882 0.856
Se 0.323 0.780 0.619
Se 0.673 0.837 0.625
Se 0.560 0.936 0.864
Xe 0.297 0.907 0.128
Xe 0.304 0.233 0.127
Xe 0.950 0.132 0.116
Xe 0.940 0.797 0.115
Xe 0.602 0.673 0.091
Xe 0.994 0.231 0.389
Xe 0.658 0.464 0.373
Xe 0.974 0.900 0.376
Xe 0.767 0.498 0.853
Xe 0.636 0.125 0.373
Xe 0.602 0.800 0.355
Xe 0.949 0.461 0.112
N 0.925 0.066 0.879
N 0.311 0.660 0.339
N 0.105 0.173 0.664
N 0.907 0.419 0.605
N 0.591 0.375 0.142
N 0.022 0.536 0.349
N 0.046 0.320 0.824
N 0.013 0.696 0.638
N 0.309 0.399 0.384
N 0.598 0.036 0.132
N 0.271 0.035 0.439
N 0.283 0.538 0.132
N 0.252 0.614 0.088
N 0.340 0.322 0.370
N 0.665 0.006 0.072
N 0.316 0.011 0.368
N 0.081 0.341 0.887
N 0.964 0.605 0.366
N 0.645 0.314 0.108
N 0.967 0.660 0.589
N 0.245 0.686 0.402
N 0.164 0.232 0.607
N 0.838 0.359 0.612
N 0.874 0.023 0.841
Cl 0.419 0.044 0.642
Cl 0.461 0.676 0.844
Cl 0.303 0.141 0.866
Cl 0.490 0.294 0.629
Cl 0.392 0.424 0.860
Cl 0.254 0.507 0.628
Cl 0.629 0.207 0.861
Cl 0.141 0.609 0.844
Cl 0.012 0.942 0.636
Cl 0.741 0.109 0.641
Cl 0.581 0.573 0.622
Cl 0.871 0.776 0.846
Zr has 2 to 5 Cl at 2.34–2.73 Å (uncounted ones from 2.63, among them N); N–N contacts of 1.10 Å.
By those neighbours, the Zr polyhedra share corners and edges with one another and form chains; no two Se share an anion; no two Xe share an anion. All the bonds between cations and anions together form isolated groups and chains.

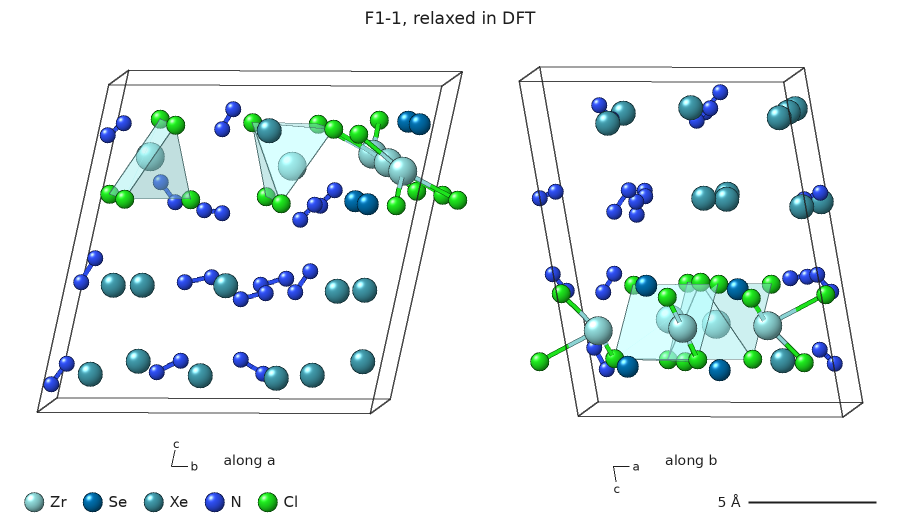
F1-1, relaxed in DFT, seen along a (left) and along b (right), with its conventional cell outlined. Polyhedra are drawn round Zr where four to nine neighbours enclose it.

Volume 31.60 Å³/atom. Energy 0.0 meV/atom above DFT's lowest, where the learned potential had 0.0 above its own lowest of these.
On the final k-mesh, 3×2×2, the largest force is 0.018 eV/Å.
The gap is 2.18 eV, and direct.
The valence top lies at k = (0.333, 0.000, 0.500) in the calculated cell's axes, and is 76% Se p, 9% Cl p, 6% Zr d and 6% Xe p. Its inverse masses along x, y and z are 0.24, 0.04 and 0.06 per electron mass.
The conduction bottom lies at k = (0.333, 0.000, 0.500) in the calculated cell's axes, and is 73% Zr d, 12% Se p, 4% Se d, 4% Zr s and 3% N p. Its inverse masses along x, y and z are 0.39, 0.01 and 0.01 per electron mass.
The relaxation and the bands in r²SCAN+rVV10 took 11473 s on 16 CPU cores (Intel(R) Xeon(R) Processor @ 2.80GHz).
In our DFT code, on that code's own k-mesh, r²SCAN without rVV10 gives a gap of 2.14 eV and the hybrid with 39.2% exact exchange 4.51 eV. That share is 1/ε∞, with ε∞ = 2.55 from r²SCAN's linear response for this state. Adding the shift gives 4.55 eV.
The density of states per eV and atom, smeared by 0.1 eV, against the energy in eV from the valence top. An orbital's share counts only what lies in the atoms' spheres. Energies with no states are left out. Columns: total, N s, N p, Cl p, Se p, Zr d, Xe p.
-7.6: 0.01 0.00 0.00 0.00 0.00 0.00 0.00
-7.4: 0.39 0.21 0.07 0.00 0.00 0.00 0.00
-7.2: 0.94 0.51 0.17 0.00 0.00 0.00 0.00
-7.0: 0.37 0.21 0.07 0.00 0.00 0.00 0.00
-6.8: 0.04 0.02 0.01 0.00 0.00 0.00 0.00
-6.4: 0.01 0.00 0.00 0.00 0.00 0.00 0.00
-6.2: 0.29 0.00 0.20 0.00 0.00 0.00 0.00
-6.0: 0.39 0.00 0.28 0.00 0.00 0.00 0.00
-5.8: 0.01 0.00 0.01 0.00 0.00 0.00 0.00
-5.4: 0.16 0.01 0.10 0.00 0.00 0.00 0.00
-5.2: 0.48 0.02 0.33 0.00 0.00 0.00 0.00
-5.0: 1.43 0.00 1.01 0.00 0.00 0.00 0.00
-4.8: 1.41 0.00 1.01 0.00 0.00 0.00 0.00
-4.6: 0.38 0.00 0.27 0.00 0.00 0.00 0.00
-4.4: 0.13 0.00 0.01 0.03 0.00 0.00 0.00
-4.2: 0.26 0.00 0.02 0.07 0.00 0.01 0.00
-4.0: 0.41 0.01 0.11 0.08 0.00 0.01 0.00
-3.8: 0.86 0.04 0.42 0.08 0.00 0.01 0.01
-3.6: 0.88 0.05 0.44 0.08 0.00 0.01 0.01
-3.4: 0.61 0.02 0.19 0.11 0.01 0.02 0.00
-3.2: 0.51 0.01 0.05 0.14 0.01 0.03 0.01
-3.0: 0.47 0.00 0.02 0.14 0.01 0.02 0.01
-2.8: 0.67 0.00 0.01 0.19 0.02 0.04 0.02
-2.6: 0.39 0.00 0.01 0.12 0.01 0.02 0.01
-2.4: 0.68 0.00 0.01 0.17 0.03 0.02 0.07
-2.2: 0.93 0.00 0.01 0.15 0.04 0.02 0.25
-2.0: 1.20 0.00 0.01 0.17 0.03 0.02 0.41
-1.8: 1.09 0.00 0.01 0.12 0.03 0.02 0.46
-1.6: 1.26 0.00 0.01 0.08 0.04 0.02 0.63
-1.4: 1.61 0.00 0.01 0.10 0.05 0.02 0.85
-1.2: 1.83 0.00 0.01 0.15 0.06 0.02 0.93
-1.0: 1.28 0.00 0.00 0.18 0.07 0.01 0.50
-0.8: 0.58 0.00 0.00 0.09 0.12 0.02 0.08
-0.6: 0.32 0.00 0.00 0.04 0.09 0.02 0.02
-0.4: 0.02 0.00 0.00 0.00 0.01 0.00 0.00
-0.2: 0.27 0.00 0.00 0.02 0.10 0.01 0.00
0.0: 0.23 0.00 0.00 0.01 0.09 0.01 0.01
0.2: 0.01 0.00 0.00 0.00 0.01 0.00 0.00
2.0: 0.02 0.00 0.00 0.00 0.00 0.01 0.00
2.2: 0.13 0.00 0.00 0.00 0.01 0.06 0.00
2.4: 0.05 0.00 0.00 0.00 0.00 0.02 0.00
2.6: 0.14 0.00 0.00 0.01 0.00 0.06 0.00
2.8: 0.09 0.00 0.00 0.00 0.00 0.04 0.00
3.0: 0.18 0.00 0.00 0.01 0.01 0.08 0.00
3.2: 0.37 0.00 0.02 0.01 0.02 0.17 0.00
3.4: 0.27 0.00 0.02 0.01 0.02 0.11 0.00
3.6: 0.57 0.00 0.02 0.03 0.01 0.28 0.00
3.8: 0.69 0.00 0.05 0.04 0.02 0.31 0.00
4.0: 0.14 0.00 0.03 0.01 0.00 0.05 0.00
4.2: 0.21 0.00 0.09 0.00 0.00 0.04 0.00
4.4: 0.34 0.00 0.13 0.00 0.01 0.07 0.00
4.6: 0.13 0.00 0.05 0.00 0.00 0.03 0.00
4.8: 0.14 0.00 0.03 0.00 0.00 0.03 0.00
5.0: 0.62 0.00 0.23 0.01 0.01 0.10 0.00
5.2: 1.20 0.00 0.56 0.01 0.01 0.10 0.00
5.4: 1.36 0.00 0.66 0.02 0.01 0.12 0.00
5.6: 1.11 0.00 0.42 0.03 0.01 0.20 0.00
5.8: 0.55 0.00 0.17 0.02 0.01 0.14 0.00
6.0: 0.12 0.00 0.02 0.01 0.00 0.04 0.00
6.2: 0.11 0.00 0.00 0.00 0.01 0.05 0.00
6.4: 0.06 0.00 0.00 0.00 0.01 0.03 0.00
6.6: 0.01 0.00 0.00 0.00 0.00 0.00 0.00
6.8: 0.02 0.00 0.00 0.00 0.00 0.00 0.00
7.0: 0.07 0.00 0.00 0.00 0.00 0.00 0.00
7.2: 0.09 0.00 0.00 0.00 0.00 0.00 0.00
7.4: 0.09 0.00 0.00 0.00 0.00 0.00 0.00
7.6: 0.13 0.00 0.00 0.00 0.00 0.00 0.00
7.8: 0.35 0.00 0.01 0.00 0.00 0.00 0.01
8.0: 0.56 0.00 0.01 0.01 0.00 0.01 0.01

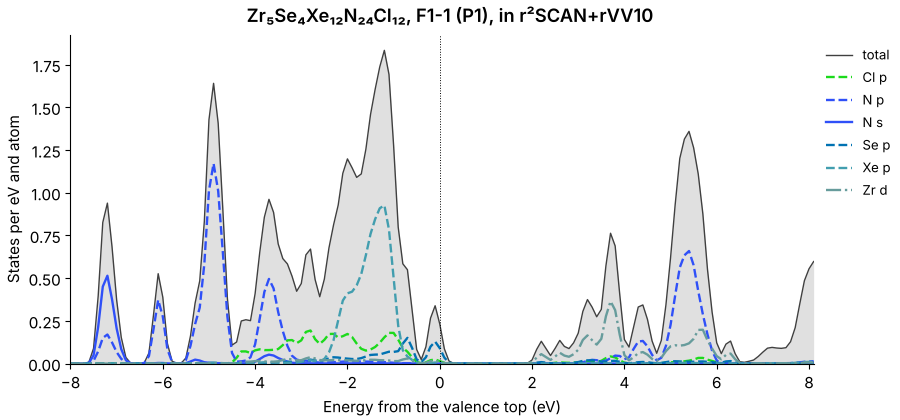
Density of states of F1-1, smeared by 0.1 eV. The gap on the k-mesh is 2.18 eV. The valence top has most weight on Se p, and the conduction bottom on Zr d. No bands along a path were calculated for this cell of 57 atoms.

F1-SQS, a special quasirandom structure of polymorph F1, has 57 atoms in the cell that was calculated.
Relaxed:
P1; a 11.221, b 13.450, c 13.649, α 75.3, β 82.2, γ 68.1
Zr 0.553 0.261 0.884
Zr 0.748 0.033 0.996
Zr 0.419 0.296 0.343
Zr 0.307 0.199 0.032
Zr 0.590 0.210 0.123
Se 0.648 0.257 0.279
Se 0.346 0.248 0.197
Se 0.847 0.119 0.082
Se 0.509 0.342 0.513
Xe 0.757 0.791 0.998
Xe 0.635 0.895 0.688
Xe 0.052 0.900 0.922
Xe 0.077 0.824 0.262
Xe 0.410 0.904 0.392
Xe 0.008 0.620 0.792
Xe 0.285 0.645 0.546
Xe 0.130 0.579 0.090
Xe 0.025 0.135 0.325
Xe 0.363 0.654 0.828
Xe 0.465 0.683 0.183
Xe 0.982 0.937 0.609
N 0.132 0.151 0.856
N 0.782 0.707 0.275
N 0.877 0.360 0.850
N 0.130 0.373 0.669
N 0.286 0.943 0.660
N 0.941 0.683 0.512
N 0.904 0.317 0.592
N 0.981 0.433 0.338
N 0.712 0.595 0.620
N 0.450 0.836 0.924
N 0.786 0.440 0.112
N 0.747 0.978 0.420
N 0.745 0.912 0.387
N 0.614 0.652 0.602
N 0.363 0.910 0.910
N 0.801 0.508 0.133
N 0.957 0.230 0.625
N 0.977 0.607 0.484
N 0.262 0.021 0.684
N 0.070 0.375 0.375
N 0.731 0.667 0.339
N 0.819 0.443 0.863
N 0.199 0.381 0.606
N 0.194 0.163 0.904
Cl 0.567 0.381 0.993
Cl 0.608 0.006 0.152
Cl 0.764 0.130 0.816
Cl 0.585 0.397 0.739
Cl 0.389 0.164 0.489
Cl 0.611 0.453 0.446
Cl 0.505 0.084 0.913
Cl 0.668 0.194 0.565
Cl 0.090 0.319 0.046
Cl 0.317 0.343 0.866
Cl 0.300 0.485 0.338
Cl 0.295 0.024 0.113
Zr has 2 to 5 N/Cl at 2.38–2.87 Å; Se has 0 or 2 Cl at 2.15–2.16 Å; N–N contacts of 1.10 Å.
By those neighbours, the Zr polyhedra share corners and edges with one another and form isolated groups; no two Se share an anion; no two Xe share an anion. All the bonds between cations and anions together form isolated groups.
Volume 32.40 Å³/atom. Energy +144.5 meV/atom above DFT's lowest, where the learned potential had +144.1 above its own lowest of these.
On the final k-mesh, 3×2×2, the largest force is 0.027 eV/Å.
The gap is 0.83 eV, and direct to within 0.005 eV.
The valence top lies at k = (0.333, 0.500, 0.000) in the calculated cell's axes, and is 75% Zr d, 12% Cl p and 6% Se p. Its inverse masses along x, y and z are 0.02, 0.01 and 0.03 per electron mass.
The conduction bottom lies at k = (0.333, 0.000, 0.000) in the calculated cell's axes, and is 76% Zr d, 10% Se p and 9% Cl p. Its inverse masses along x, y and z are 0.03, 0.02 and 0.12 per electron mass.
The relaxation and the bands in r²SCAN+rVV10 took 23308 s on 16 CPU cores (AMD EPYC).
In our DFT code, on that code's own k-mesh, r²SCAN without rVV10 gives a gap of 0.83 eV and the hybrid with 39.2% exact exchange 2.87 eV. That share is 1/ε∞, with ε∞ = 2.55 from r²SCAN's linear response for F1-1. Adding the shift gives 2.87 eV.

S11, an ordered state, has 57 atoms in the cell that was calculated.
Its relaxation, from the learned potential's structure, with the volume in Å³/atom, the pressure in GPa, the largest force in eV/Å and the energy in meV/atom above the last step's:
31.830 +0.18 0.211 +0.56
31.198 +0.32 0.220 +0.70
31.677 -0.01 0.047 +0.04
31.608 -0.01 0.047 +0.05
31.637 0.00 0.015 0.00
Relaxed:
P1; a 10.489, b 13.201, c 13.866, α 77.4, β 74.3, γ 85.7
Zr 0.684 0.897 0.759
Zr 0.448 0.133 0.723
Zr 0.091 0.258 0.748
Zr 0.840 0.487 0.731
Zr 0.771 0.192 0.735
Se 0.940 0.116 0.846
Se 0.955 0.331 0.618
Se 0.607 0.268 0.619
Se 0.578 0.064 0.858
Xe 0.394 0.222 0.098
Xe 0.658 0.660 0.122
Xe 0.013 0.775 0.114
Xe 0.043 0.104 0.107
Xe 0.685 0.987 0.115
Xe 0.679 0.769 0.388
Xe 0.021 0.551 0.371
Xe 0.714 0.124 0.363
Xe 0.379 0.499 0.870
Xe 0.045 0.882 0.377
Xe 0.089 0.202 0.377
Xe 0.027 0.433 0.113
N 0.280 0.991 0.838
N 0.371 0.353 0.399
N 0.147 0.919 0.669
N 0.362 0.683 0.638
N 0.338 0.518 0.159
N 0.642 0.478 0.389
N 0.125 0.710 0.847
N 0.256 0.408 0.638
N 0.338 0.698 0.402
N 0.342 0.908 0.082
N 0.372 0.999 0.428
N 0.742 0.301 0.083
N 0.682 0.366 0.110
N 0.356 0.632 0.364
N 0.356 0.853 0.150
N 0.387 0.976 0.355
N 0.058 0.644 0.874
N 0.719 0.431 0.348
N 0.324 0.597 0.118
N 0.332 0.464 0.591
N 0.432 0.322 0.335
N 0.122 0.869 0.623
N 0.421 0.750 0.631
N 0.207 0.933 0.884
Cl 0.844 0.049 0.635
Cl 0.689 0.326 0.842
Cl 0.832 0.855 0.862
Cl 0.770 0.801 0.632
Cl 0.744 0.571 0.867
Cl 0.019 0.596 0.638
Cl 0.505 0.794 0.864
Cl 0.006 0.393 0.847
Cl 0.262 0.165 0.627
Cl 0.522 0.986 0.639
Cl 0.696 0.533 0.626
Cl 0.281 0.233 0.840
Zr has 2 to 5 N/Cl at 2.34–2.73 Å (uncounted ones from 2.65); N–N contacts of 1.10 Å.
By those neighbours, the Zr polyhedra share corners and edges with one another and form chains; no two Se share an anion; no two Xe share an anion. All the bonds between cations and anions together form isolated groups and chains.

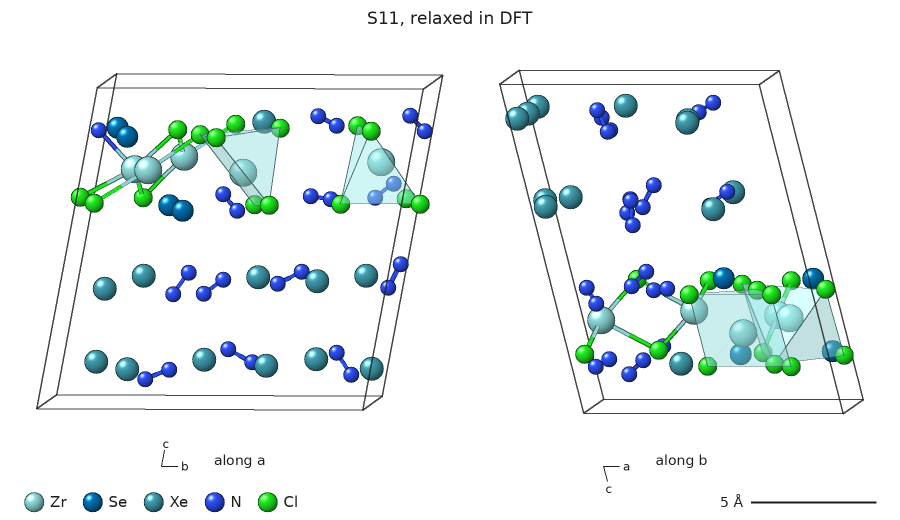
S11, relaxed in DFT, seen along a (left) and along b (right), with its conventional cell outlined. Polyhedra are drawn round Zr where four to nine neighbours enclose it.

Volume 31.64 Å³/atom. Energy +0.9 meV/atom above DFT's lowest, where the learned potential had +0.4 above its own lowest of these.
On the final k-mesh, 3×2×2, the largest force is 0.016 eV/Å.
The gap is 2.18 eV, and direct.
The valence top lies at k = (0.333, 0.000, 0.000) in the calculated cell's axes, and is 75% Se p, 9% Cl p, 7% Xe p and 6% Zr d. Its inverse masses along x, y and z are 0.21, 0.02 and 0.07 per electron mass.
The conduction bottom lies at k = (0.333, 0.000, 0.000) in the calculated cell's axes, and is 73% Zr d, 11% Se p, 4% N p, 4% Se d and 4% Zr s. Its inverse masses along x, y and z are 0.41, 0.00 and -0.01 per electron mass.
The relaxation and the bands in r²SCAN+rVV10 took 7260 s on 16 CPU cores (AMD EPYC).
In our DFT code, on that code's own k-mesh, r²SCAN without rVV10 gives a gap of 2.14 eV and the hybrid with 39.2% exact exchange 4.52 eV. That share is 1/ε∞, with ε∞ = 2.55 from r²SCAN's linear response for F1-1, since this one's own ε∞ wasn't calculated. Adding the shift gives 4.55 eV.
The density of states per eV and atom, smeared by 0.1 eV, against the energy in eV from the valence top. An orbital's share counts only what lies in the atoms' spheres. Energies with no states are left out. Columns: total, N s, N p, N d, Cl p, Se p, Zr d, Xe p.
-7.6: 0.06 0.03 0.01 0.00 0.00 0.00 0.00 0.00
-7.4: 0.49 0.26 0.09 0.00 0.00 0.00 0.00 0.00
-7.2: 0.99 0.54 0.18 0.00 0.00 0.00 0.00 0.00
-7.0: 0.22 0.12 0.04 0.00 0.00 0.00 0.00 0.00
-6.2: 0.23 0.00 0.16 0.01 0.00 0.00 0.00 0.00
-6.0: 0.44 0.00 0.31 0.01 0.00 0.00 0.00 0.00
-5.8: 0.02 0.00 0.02 0.00 0.00 0.00 0.00 0.00
-5.4: 0.19 0.01 0.12 0.00 0.00 0.00 0.00 0.00
-5.2: 0.70 0.02 0.48 0.02 0.00 0.00 0.00 0.00
-5.0: 1.42 0.00 1.01 0.04 0.00 0.00 0.00 0.00
-4.8: 1.32 0.00 0.95 0.04 0.00 0.00 0.00 0.00
-4.6: 0.22 0.00 0.16 0.01 0.00 0.00 0.00 0.00
-4.4: 0.12 0.00 0.01 0.00 0.03 0.00 0.00 0.00
-4.2: 0.25 0.00 0.02 0.00 0.07 0.00 0.01 0.00
-4.0: 0.48 0.02 0.16 0.00 0.08 0.00 0.02 0.00
-3.8: 0.86 0.04 0.42 0.01 0.08 0.00 0.01 0.01
-3.6: 0.96 0.05 0.50 0.01 0.08 0.00 0.01 0.01
-3.4: 0.49 0.01 0.10 0.00 0.11 0.01 0.02 0.00
-3.2: 0.47 0.00 0.03 0.00 0.13 0.01 0.03 0.01
-3.0: 0.47 0.00 0.01 0.00 0.13 0.01 0.02 0.01
-2.8: 0.66 0.00 0.01 0.00 0.19 0.02 0.04 0.02
-2.6: 0.46 0.00 0.01 0.00 0.13 0.02 0.02 0.02
-2.4: 0.72 0.00 0.01 0.00 0.18 0.03 0.02 0.09
-2.2: 0.90 0.00 0.01 0.00 0.15 0.03 0.02 0.25
-2.0: 1.22 0.00 0.01 0.00 0.17 0.03 0.02 0.43
-1.8: 1.07 0.00 0.01 0.00 0.12 0.03 0.02 0.44
-1.6: 1.29 0.00 0.01 0.00 0.08 0.05 0.02 0.63
-1.4: 1.51 0.00 0.01 0.00 0.10 0.05 0.02 0.78
-1.2: 1.74 0.00 0.01 0.00 0.15 0.06 0.02 0.87
-1.0: 1.30 0.00 0.00 0.00 0.17 0.06 0.01 0.55
-0.8: 0.61 0.00 0.00 0.00 0.09 0.10 0.02 0.12
-0.6: 0.38 0.00 0.00 0.00 0.04 0.11 0.02 0.03
-0.4: 0.03 0.00 0.00 0.00 0.00 0.01 0.00 0.00
-0.2: 0.26 0.00 0.00 0.00 0.02 0.10 0.01 0.01
0.0: 0.24 0.00 0.00 0.00 0.01 0.09 0.01 0.01
0.2: 0.01 0.00 0.00 0.00 0.00 0.01 0.00 0.00
2.0: 0.02 0.00 0.00 0.00 0.00 0.00 0.01 0.00
2.2: 0.13 0.00 0.00 0.00 0.00 0.01 0.05 0.00
2.4: 0.05 0.00 0.00 0.00 0.00 0.00 0.02 0.00
2.6: 0.14 0.00 0.00 0.00 0.01 0.00 0.06 0.00
2.8: 0.09 0.00 0.00 0.00 0.00 0.00 0.04 0.00
3.0: 0.18 0.00 0.00 0.00 0.01 0.01 0.08 0.00
3.2: 0.38 0.00 0.02 0.00 0.01 0.02 0.17 0.00
3.4: 0.27 0.00 0.02 0.00 0.01 0.02 0.11 0.00
3.6: 0.58 0.00 0.02 0.00 0.03 0.01 0.28 0.00
3.8: 0.68 0.00 0.04 0.00 0.04 0.02 0.31 0.00
4.0: 0.14 0.00 0.02 0.00 0.01 0.00 0.05 0.00
4.2: 0.20 0.00 0.08 0.00 0.00 0.00 0.03 0.00
4.4: 0.35 0.00 0.14 0.01 0.00 0.01 0.07 0.00
4.6: 0.14 0.00 0.06 0.00 0.00 0.00 0.03 0.00
4.8: 0.13 0.00 0.04 0.00 0.00 0.00 0.03 0.00
5.0: 0.79 0.00 0.32 0.02 0.01 0.01 0.11 0.00
5.2: 1.19 0.00 0.56 0.03 0.01 0.01 0.10 0.00
5.4: 1.44 0.00 0.69 0.03 0.02 0.01 0.13 0.00
5.6: 1.08 0.00 0.41 0.02 0.03 0.01 0.20 0.00
5.8: 0.39 0.00 0.08 0.00 0.02 0.01 0.13 0.00
6.0: 0.09 0.00 0.00 0.00 0.01 0.00 0.04 0.00
6.2: 0.12 0.00 0.00 0.00 0.00 0.01 0.05 0.00
6.4: 0.05 0.00 0.00 0.00 0.00 0.01 0.02 0.00
6.6: 0.01 0.00 0.00 0.00 0.00 0.00 0.00 0.00
6.8: 0.03 0.00 0.00 0.00 0.00 0.00 0.00 0.00
7.0: 0.07 0.00 0.00 0.00 0.00 0.00 0.00 0.00
7.2: 0.09 0.00 0.00 0.00 0.00 0.00 0.00 0.00
7.4: 0.09 0.00 0.00 0.00 0.00 0.00 0.00 0.00
7.6: 0.13 0.00 0.00 0.00 0.00 0.00 0.00 0.00
7.8: 0.33 0.00 0.01 0.00 0.00 0.00 0.00 0.01
8.0: 0.57 0.01 0.01 0.00 0.01 0.00 0.01 0.01

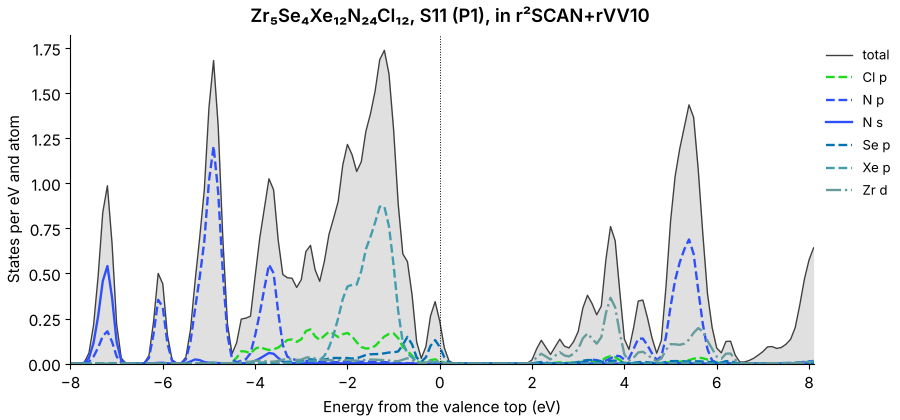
Density of states of S11, smeared by 0.1 eV. The gap on the k-mesh is 2.18 eV. The valence top has most weight on Se p, and the conduction bottom on Zr d. No bands along a path were calculated for this cell of 57 atoms.

S17, an ordered state, has 57 atoms in the cell that was calculated.
Its relaxation, from the learned potential's structure, with the volume in Å³/atom, the pressure in GPa, the largest force in eV/Å and the energy in meV/atom above the last step's:
31.866 +0.18 0.211 +0.50
31.233 +0.32 0.222 +0.69
31.752 -0.01 0.031 0.00
Relaxed:
P1; a 10.502, b 13.207, c 14.496, α 113.4, β 97.7, γ 94.5
Zr 0.518 0.594 0.240
Zr 0.779 0.832 0.266
Zr 0.124 0.951 0.242
Zr 0.379 0.191 0.263
Zr 0.452 0.894 0.254
Se 0.221 0.790 0.140
Se 0.332 0.056 0.374
Se 0.684 0.995 0.367
Se 0.571 0.730 0.134
Xe 0.580 0.172 0.890
Xe 0.276 0.935 0.873
Xe 0.928 0.043 0.888
Xe 0.969 0.705 0.879
Xe 0.628 0.493 0.886
Xe 0.999 0.759 0.603
Xe 0.665 0.546 0.622
Xe 0.983 0.102 0.628
Xe 0.783 0.176 0.157
Xe 0.632 0.878 0.625
Xe 0.620 0.212 0.624
Xe 0.617 0.825 0.902
N 0.921 0.593 0.096
N 0.328 0.359 0.646
N 0.097 0.619 0.316
N 0.914 0.427 0.388
N 0.279 0.594 0.829
N 0.011 0.473 0.628
N 0.022 0.377 0.121
N 0.024 0.125 0.359
N 0.336 0.674 0.619
N 0.994 0.411 0.881
N 0.285 0.944 0.566
N 0.233 0.257 0.893
N 0.280 0.311 0.863
N 0.301 0.585 0.593
N 0.924 0.339 0.871
N 0.316 0.016 0.639
N 0.078 0.308 0.114
N 0.988 0.402 0.647
N 0.313 0.604 0.907
N 0.981 0.194 0.411
N 0.255 0.289 0.592
N 0.160 0.604 0.374
N 0.841 0.483 0.391
N 0.878 0.660 0.149
Cl 0.426 0.778 0.354
Cl 0.471 0.006 0.150
Cl 0.316 0.522 0.131
Cl 0.494 0.538 0.371
Cl 0.397 0.245 0.129
Cl 0.254 0.320 0.359
Cl 0.645 0.464 0.146
Cl 0.149 0.068 0.148
Cl 0.021 0.880 0.359
Cl 0.749 0.714 0.358
Cl 0.582 0.264 0.370
Cl 0.882 0.901 0.148
Zr has 2 to 5 Cl at 2.34–2.73 Å (uncounted ones from 2.62, among them N); N–N contacts of 1.10 Å.
By those neighbours, the Zr polyhedra share corners and edges with one another and form chains; no two Se share an anion; no two Xe share an anion. All the bonds between cations and anions together form isolated groups and chains.

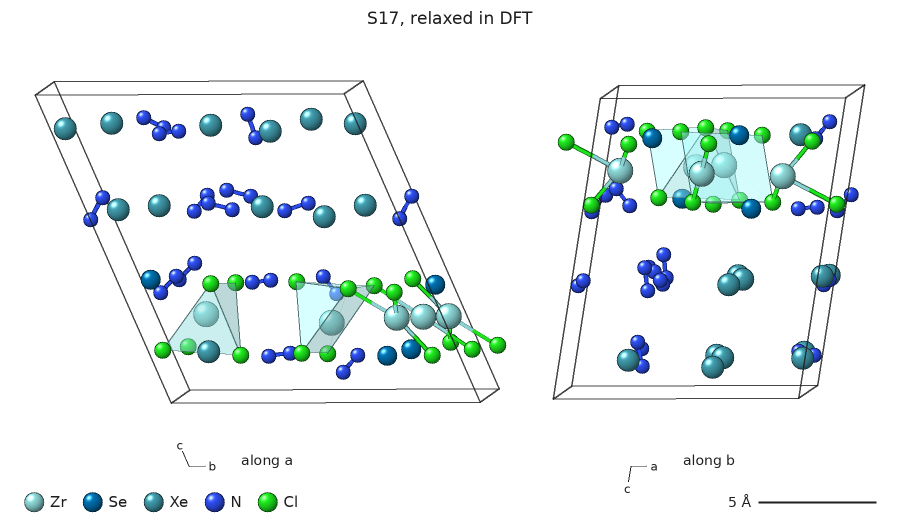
S17, relaxed in DFT, seen along a (left) and along b (right), with its conventional cell outlined. Polyhedra are drawn round Zr where four to nine neighbours enclose it.

Volume 31.75 Å³/atom. Energy +1.1 meV/atom above DFT's lowest, where the learned potential had +0.6 above its own lowest of these.
On the final k-mesh, 3×2×2, the largest force is 0.031 eV/Å.
The gap is 2.17 eV, and direct to within 0.005 eV.
The valence top lies at k = (0.333, 0.000, 0.000) in the calculated cell's axes, and is 75% Se p, 9% Cl p, 8% Xe p and 6% Zr d. Its inverse masses along x, y and z are 0.23, 0.07 and 0.16 per electron mass.
The conduction bottom lies at k = (0.333, 0.500, 0.500) in the calculated cell's axes, and is 73% Zr d, 11% Se p, 4% N p, 4% Se d and 4% Zr s. Its inverse masses along x, y and z are 0.40, 0.01 and 0.03 per electron mass.
The relaxation and the bands in r²SCAN+rVV10 took 6295 s on 16 CPU cores (Intel(R) Xeon(R) Processor).
In our DFT code, on that code's own k-mesh, r²SCAN without rVV10 gives a gap of 2.13 eV and the hybrid with 39.2% exact exchange 4.51 eV. That share is 1/ε∞, with ε∞ = 2.55 from r²SCAN's linear response for F1-1, since this one's own ε∞ wasn't calculated. Adding the shift gives 4.54 eV.
The density of states per eV and atom, smeared by 0.1 eV, against the energy in eV from the valence top. An orbital's share counts only what lies in the atoms' spheres. Energies with no states are left out. Columns: total, N s, N p, Cl p, Se p, Zr d, Xe p.
-7.6: 0.03 0.02 0.01 0.00 0.00 0.00 0.00
-7.4: 0.61 0.33 0.11 0.00 0.00 0.00 0.00
-7.2: 0.84 0.46 0.15 0.00 0.00 0.00 0.00
-7.0: 0.27 0.15 0.05 0.00 0.00 0.00 0.00
-6.8: 0.01 0.01 0.00 0.00 0.00 0.00 0.00
-6.4: 0.01 0.00 0.01 0.00 0.00 0.00 0.00
-6.2: 0.41 0.00 0.29 0.00 0.00 0.00 0.00
-6.0: 0.27 0.00 0.19 0.00 0.00 0.00 0.00
-5.6: 0.01 0.00 0.01 0.00 0.00 0.00 0.00
-5.4: 0.27 0.02 0.18 0.00 0.00 0.00 0.00
-5.2: 0.70 0.01 0.49 0.00 0.00 0.00 0.00
-5.0: 1.31 0.01 0.93 0.00 0.00 0.00 0.00
-4.8: 1.29 0.00 0.94 0.00 0.00 0.00 0.00
-4.6: 0.27 0.00 0.20 0.00 0.00 0.00 0.00
-4.4: 0.14 0.00 0.01 0.04 0.00 0.01 0.00
-4.2: 0.25 0.00 0.02 0.07 0.00 0.01 0.00
-4.0: 0.49 0.02 0.17 0.08 0.00 0.01 0.00
-3.8: 0.87 0.05 0.43 0.08 0.00 0.01 0.01
-3.6: 0.87 0.05 0.43 0.08 0.00 0.01 0.01
-3.4: 0.58 0.02 0.15 0.11 0.01 0.02 0.00
-3.2: 0.50 0.00 0.03 0.14 0.01 0.03 0.01
-3.0: 0.47 0.00 0.01 0.14 0.01 0.02 0.01
-2.8: 0.64 0.00 0.01 0.18 0.02 0.04 0.02
-2.6: 0.43 0.00 0.01 0.12 0.02 0.02 0.02
-2.4: 0.76 0.00 0.01 0.17 0.03 0.02 0.12
-2.2: 0.98 0.00 0.01 0.15 0.03 0.02 0.30
-2.0: 1.22 0.00 0.01 0.17 0.03 0.02 0.43
-1.8: 1.16 0.00 0.01 0.12 0.03 0.02 0.50
-1.6: 1.19 0.00 0.01 0.08 0.04 0.02 0.59
-1.4: 1.62 0.00 0.01 0.10 0.06 0.02 0.84
-1.2: 1.58 0.00 0.01 0.15 0.06 0.02 0.76
-1.0: 1.13 0.00 0.00 0.17 0.07 0.01 0.42
-0.8: 0.75 0.00 0.00 0.10 0.12 0.02 0.18
-0.6: 0.33 0.00 0.00 0.04 0.09 0.02 0.03
-0.4: 0.03 0.00 0.00 0.00 0.01 0.00 0.00
-0.2: 0.27 0.00 0.00 0.02 0.10 0.01 0.01
0.0: 0.22 0.00 0.00 0.01 0.09 0.01 0.01
0.2: 0.01 0.00 0.00 0.00 0.01 0.00 0.00
2.0: 0.02 0.00 0.00 0.00 0.00 0.01 0.00
2.2: 0.13 0.00 0.00 0.00 0.01 0.05 0.00
2.4: 0.05 0.00 0.00 0.00 0.00 0.02 0.00
2.6: 0.14 0.00 0.00 0.01 0.00 0.06 0.00
2.8: 0.09 0.00 0.00 0.00 0.00 0.04 0.00
3.0: 0.19 0.00 0.00 0.01 0.01 0.09 0.00
3.2: 0.38 0.00 0.02 0.01 0.02 0.17 0.00
3.4: 0.26 0.00 0.02 0.01 0.02 0.11 0.00
3.6: 0.60 0.00 0.02 0.03 0.01 0.29 0.00
3.8: 0.67 0.00 0.05 0.04 0.01 0.30 0.00
4.0: 0.13 0.00 0.03 0.00 0.00 0.04 0.00
4.2: 0.26 0.00 0.10 0.00 0.01 0.05 0.00
4.4: 0.33 0.00 0.13 0.00 0.01 0.06 0.00
4.6: 0.09 0.00 0.04 0.00 0.00 0.02 0.00
4.8: 0.18 0.00 0.05 0.00 0.00 0.04 0.00
5.0: 0.88 0.00 0.38 0.01 0.01 0.10 0.00
5.2: 1.18 0.00 0.56 0.01 0.01 0.11 0.00
5.4: 1.09 0.00 0.50 0.02 0.01 0.13 0.00
5.6: 1.20 0.00 0.49 0.03 0.01 0.20 0.00
5.8: 0.46 0.00 0.12 0.02 0.01 0.13 0.00
6.0: 0.09 0.00 0.00 0.01 0.00 0.04 0.00
6.2: 0.13 0.00 0.01 0.00 0.01 0.06 0.00
6.4: 0.04 0.00 0.00 0.00 0.00 0.02 0.00
6.6: 0.01 0.00 0.00 0.00 0.00 0.00 0.00
6.8: 0.03 0.00 0.00 0.00 0.00 0.00 0.00
7.0: 0.07 0.00 0.00 0.00 0.00 0.00 0.00
7.2: 0.10 0.00 0.00 0.00 0.00 0.00 0.00
7.4: 0.07 0.00 0.00 0.00 0.00 0.00 0.00
7.6: 0.16 0.00 0.00 0.00 0.00 0.00 0.00
7.8: 0.45 0.00 0.01 0.00 0.00 0.01 0.01
8.0: 0.57 0.00 0.01 0.01 0.00 0.01 0.01

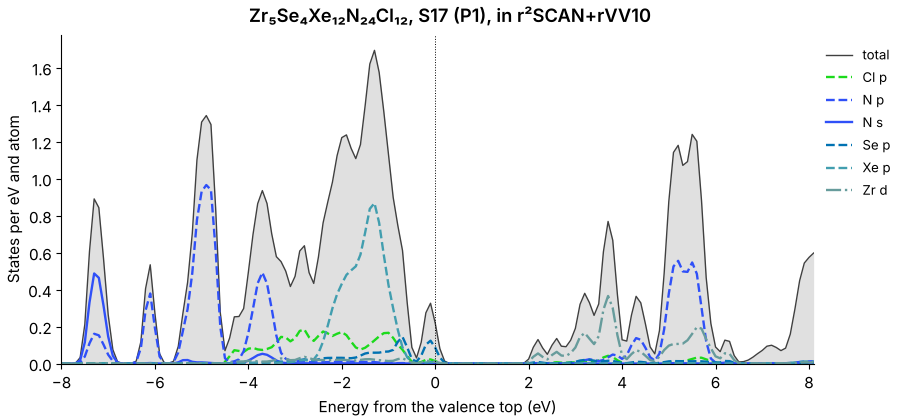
Density of states of S17, smeared by 0.1 eV. The gap on the k-mesh is 2.17 eV. The valence top has most weight on Se p, and the conduction bottom on Zr d. No bands along a path were calculated for this cell of 57 atoms.

S190, an ordered state, has 57 atoms in the cell that was calculated.
Relaxed:
P1; a 10.544, b 13.230, c 14.115, α 81.3, β 75.9, γ 78.3
Zr 0.503 0.244 0.897
Zr 0.204 0.315 0.117
Zr 0.876 0.260 0.196
Zr 0.590 0.351 0.396
Zr 0.540 0.282 0.155
Se 0.763 0.144 0.135
Se 0.670 0.418 0.213
Se 0.322 0.417 0.193
Se 0.411 0.164 0.095
Xe 0.277 0.976 0.681
Xe 0.698 0.867 0.068
Xe 0.997 0.882 0.220
Xe 0.043 0.928 0.488
Xe 0.649 0.951 0.457
Xe 0.068 0.640 0.055
Xe 0.374 0.699 0.537
Xe 0.037 0.600 0.411
Xe 0.124 0.247 0.480
Xe 0.392 0.688 0.214
Xe 0.438 0.647 0.839
Xe 0.002 0.757 0.772
N 0.015 0.984 0.928
N 0.735 0.722 0.631
N 0.961 0.252 0.824
N 0.490 0.183 0.612
N 0.337 0.899 0.974
N 0.192 0.464 0.719
N 0.797 0.154 0.624
N 0.826 0.480 0.730
N 0.810 0.567 0.945
N 0.415 0.926 0.307
N 0.696 0.702 0.331
N 0.622 0.892 0.802
N 0.628 0.951 0.739
N 0.715 0.597 0.992
N 0.349 0.001 0.317
N 0.751 0.648 0.277
N 0.875 0.117 0.663
N 0.253 0.397 0.683
N 0.332 0.927 0.045
N 0.894 0.451 0.664
N 0.714 0.673 0.583
N 0.052 0.225 0.771
N 0.525 0.235 0.547
N 0.049 0.038 0.965
Cl 0.610 0.362 0.982
Cl 0.492 0.211 0.339
Cl 0.694 0.116 0.888
Cl 0.561 0.352 0.750
Cl 0.802 0.206 0.378
Cl 0.696 0.435 0.481
Cl 0.360 0.153 0.853
Cl 0.001 0.394 0.243
Cl 0.002 0.327 0.032
Cl 0.292 0.391 0.948
Cl 0.377 0.447 0.438
Cl 0.100 0.151 0.208
Zr has 2 to 5 N/Cl at 2.33–2.67 Å; N–N contacts of 1.10 Å.
By those neighbours, the Zr polyhedra share corners and faces with one another and form chains; no two Se share an anion; no two Xe share an anion. All the bonds between cations and anions together form isolated groups and chains.
Volume 32.61 Å³/atom. Energy +6.9 meV/atom above DFT's lowest, where the learned potential had +5.9 above its own lowest of these.
On the final k-mesh, 3×2×2, the largest force is 0.026 eV/Å.
The gap is 2.07 eV, and direct to within 0.005 eV.
The valence top lies at k = (0.000, 0.000, 0.000) in the calculated cell's axes, and is 74% Se p, 14% Cl p and 8% Zr d. Its inverse masses along x, y and z are 0.67, 0.01 and 0.01 per electron mass.
The conduction bottom lies at k = (0.000, 0.500, 0.500) in the calculated cell's axes, and is 76% Zr d, 9% Se p, 4% Zr s, 4% Cl p and 3% Se d. Its inverse masses along x, y and z are 0.77, 0.00 and 0.01 per electron mass.
The relaxation and the bands in r²SCAN+rVV10 took 3934 s on 16 CPU cores (AMD EPYC).
In our DFT code, on that code's own k-mesh, r²SCAN without rVV10 gives a gap of 2.08 eV and the hybrid with 39.2% exact exchange 4.43 eV. That share is 1/ε∞, with ε∞ = 2.55 from r²SCAN's linear response for F1-1, since this one's own ε∞ wasn't calculated. Adding the shift gives 4.42 eV.

S2, an ordered state, has 57 atoms in the cell that was calculated.
Its relaxation, from the learned potential's structure, with the volume in Å³/atom, the pressure in GPa, the largest force in eV/Å and the energy in meV/atom above the last step's:
31.851 +0.18 0.212 +0.56
31.218 +0.33 0.225 +0.78
31.740 -0.01 0.048 +0.09
31.731 -0.04 0.050 +0.05
31.717 -0.01 0.014 0.00
Relaxed:
P1; a 10.473, b 13.197, c 13.482, α 77.0, β 85.6, γ 86.0
Zr 0.329 0.656 0.760
Zr 0.075 0.886 0.732
Zr 0.726 0.014 0.753
Zr 0.476 0.248 0.727
Zr 0.400 0.952 0.743
Se 0.596 0.878 0.858
Se 0.558 0.087 0.621
Se 0.203 0.025 0.629
Se 0.243 0.817 0.865
Xe 0.470 0.092 0.107
Xe 0.768 0.862 0.126
Xe 0.124 0.974 0.094
Xe 0.070 0.631 0.122
Xe 0.416 0.419 0.112
Xe 0.958 0.742 0.396
Xe 0.287 0.519 0.382
Xe 0.984 0.072 0.368
Xe 0.042 0.258 0.856
Xe 0.320 0.864 0.377
Xe 0.340 0.192 0.372
Xe 0.429 0.737 0.122
N 0.876 0.676 0.890
N 0.639 0.324 0.353
N 0.764 0.662 0.673
N 0.978 0.445 0.614
N 0.765 0.484 0.155
N 0.938 0.444 0.370
N 0.763 0.445 0.855
N 0.865 0.160 0.635
N 0.620 0.664 0.373
N 0.057 0.342 0.108
N 0.660 0.928 0.434
N 0.814 0.167 0.092
N 0.781 0.209 0.151
N 0.639 0.580 0.380
N 0.116 0.270 0.134
N 0.651 0.982 0.360
N 0.723 0.395 0.926
N 0.986 0.374 0.351
N 0.726 0.556 0.106
N 0.925 0.216 0.584
N 0.701 0.268 0.403
N 0.721 0.631 0.614
N 0.041 0.508 0.615
N 0.935 0.738 0.845
Cl 0.455 0.814 0.643
Cl 0.350 0.090 0.844
Cl 0.503 0.615 0.863
Cl 0.388 0.568 0.629
Cl 0.421 0.335 0.859
Cl 0.629 0.356 0.627
Cl 0.178 0.546 0.861
Cl 0.674 0.157 0.842
Cl 0.862 0.914 0.639
Cl 0.132 0.745 0.643
Cl 0.301 0.294 0.625
Cl 0.937 0.984 0.848
Zr has 2 to 5 Cl at 2.34–2.74 Å (uncounted ones from 2.65, among them N); N–N contacts of 1.10 Å.
By those neighbours, the Zr polyhedra share corners and edges with one another and form chains; no two Se share an anion; no two Xe share an anion. All the bonds between cations and anions together form isolated groups and chains.

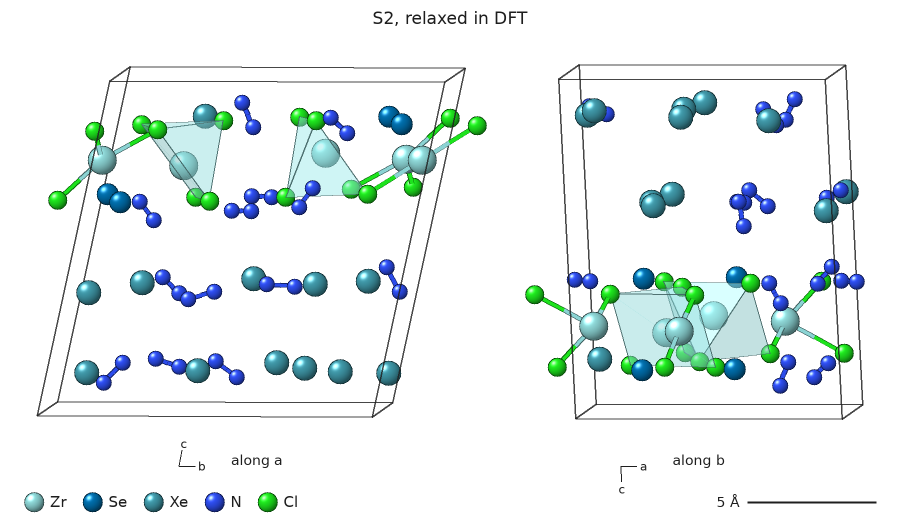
S2, relaxed in DFT, seen along a (left) and along b (right), with its conventional cell outlined. Polyhedra are drawn round Zr where four to nine neighbours enclose it.

Volume 31.72 Å³/atom. Energy +0.5 meV/atom above DFT's lowest, where the learned potential had 0.0 above its own lowest of these.
On the final k-mesh, 3×2×2, the largest force is 0.015 eV/Å.
The gap is 2.17 eV, and direct to within 0.005 eV.
The valence top lies at k = (0.333, 0.000, 0.000) in the calculated cell's axes, and is 74% Se p, 9% Cl p, 8% Xe p and 6% Zr d. Its inverse masses along x, y and z are 0.21, 0.02 and 0.05 per electron mass.
The conduction bottom lies at k = (0.333, 0.000, 0.500) in the calculated cell's axes, and is 73% Zr d, 11% Se p, 4% Se d, 4% Zr s and 4% N p. Its inverse masses along x, y and z are 0.41, 0.01 and 0.01 per electron mass.
The relaxation and the bands in r²SCAN+rVV10 took 4336 s on 16 CPU cores (AMD EPYC).
In our DFT code, on that code's own k-mesh, r²SCAN without rVV10 gives a gap of 2.14 eV and the hybrid with 39.2% exact exchange 4.51 eV. That share is 1/ε∞, with ε∞ = 2.55 from r²SCAN's linear response for F1-1, since this one's own ε∞ wasn't calculated. Adding the shift gives 4.55 eV.
The density of states per eV and atom, smeared by 0.1 eV, against the energy in eV from the valence top. An orbital's share counts only what lies in the atoms' spheres. Energies with no states are left out. Columns: total, N s, N p, Cl p, Se p, Zr d, Xe p.
-7.6: 0.01 0.00 0.00 0.00 0.00 0.00 0.00
-7.4: 0.41 0.22 0.07 0.00 0.00 0.00 0.00
-7.2: 1.02 0.56 0.18 0.00 0.00 0.00 0.00
-7.0: 0.31 0.17 0.06 0.00 0.00 0.00 0.00
-6.8: 0.01 0.00 0.00 0.00 0.00 0.00 0.00
-6.4: 0.01 0.00 0.00 0.00 0.00 0.00 0.00
-6.2: 0.32 0.00 0.23 0.00 0.00 0.00 0.00
-6.0: 0.36 0.00 0.26 0.00 0.00 0.00 0.00
-5.8: 0.01 0.00 0.01 0.00 0.00 0.00 0.00
-5.4: 0.19 0.01 0.12 0.00 0.00 0.00 0.00
-5.2: 0.56 0.01 0.38 0.00 0.00 0.00 0.00
-5.0: 1.34 0.01 0.95 0.00 0.00 0.00 0.00
-4.8: 1.43 0.00 1.04 0.00 0.00 0.00 0.00
-4.6: 0.33 0.00 0.24 0.00 0.00 0.00 0.00
-4.4: 0.12 0.00 0.01 0.03 0.00 0.00 0.00
-4.2: 0.26 0.00 0.02 0.07 0.00 0.01 0.00
-4.0: 0.43 0.01 0.13 0.08 0.00 0.01 0.00
-3.8: 0.76 0.04 0.36 0.08 0.00 0.01 0.01
-3.6: 0.99 0.06 0.52 0.08 0.00 0.01 0.01
-3.4: 0.65 0.02 0.19 0.12 0.01 0.02 0.00
-3.2: 0.49 0.00 0.02 0.14 0.01 0.02 0.01
-3.0: 0.48 0.00 0.01 0.14 0.01 0.02 0.01
-2.8: 0.65 0.00 0.01 0.19 0.02 0.04 0.02
-2.6: 0.42 0.00 0.01 0.12 0.02 0.02 0.02
-2.4: 0.78 0.00 0.01 0.18 0.03 0.02 0.11
-2.2: 0.94 0.00 0.01 0.16 0.03 0.02 0.26
-2.0: 1.17 0.00 0.01 0.16 0.03 0.02 0.42
-1.8: 1.08 0.00 0.01 0.11 0.03 0.02 0.47
-1.6: 1.15 0.00 0.01 0.08 0.04 0.02 0.56
-1.4: 1.57 0.00 0.01 0.10 0.06 0.02 0.80
-1.2: 1.64 0.00 0.01 0.14 0.06 0.02 0.81
-1.0: 1.25 0.00 0.00 0.17 0.07 0.01 0.50
-0.8: 0.77 0.00 0.00 0.10 0.11 0.02 0.21
-0.6: 0.37 0.00 0.00 0.04 0.10 0.02 0.05
-0.4: 0.03 0.00 0.00 0.00 0.01 0.00 0.00
-0.2: 0.26 0.00 0.00 0.02 0.10 0.01 0.01
0.0: 0.23 0.00 0.00 0.01 0.09 0.01 0.01
0.2: 0.01 0.00 0.00 0.00 0.01 0.00 0.00
2.0: 0.02 0.00 0.00 0.00 0.00 0.01 0.00
2.2: 0.13 0.00 0.00 0.00 0.01 0.05 0.00
2.4: 0.05 0.00 0.00 0.00 0.00 0.02 0.00
2.6: 0.14 0.00 0.00 0.01 0.00 0.06 0.00
2.8: 0.09 0.00 0.00 0.00 0.00 0.04 0.00
3.0: 0.18 0.00 0.00 0.01 0.01 0.08 0.00
3.2: 0.38 0.00 0.02 0.01 0.02 0.17 0.00
3.4: 0.27 0.00 0.02 0.01 0.02 0.11 0.00
3.6: 0.57 0.00 0.02 0.03 0.01 0.28 0.00
3.8: 0.68 0.00 0.05 0.04 0.02 0.31 0.00
4.0: 0.14 0.00 0.03 0.01 0.00 0.05 0.00
4.2: 0.24 0.00 0.09 0.00 0.01 0.04 0.00
4.4: 0.34 0.00 0.14 0.00 0.01 0.06 0.00
4.6: 0.10 0.00 0.04 0.00 0.00 0.02 0.00
4.8: 0.13 0.00 0.03 0.00 0.00 0.03 0.00
5.0: 0.73 0.00 0.29 0.01 0.01 0.10 0.00
5.2: 1.16 0.00 0.54 0.01 0.01 0.11 0.00
5.4: 1.23 0.00 0.59 0.02 0.01 0.12 0.00
5.6: 1.25 0.00 0.52 0.03 0.01 0.19 0.00
5.8: 0.48 0.00 0.12 0.02 0.01 0.14 0.00
6.0: 0.11 0.00 0.01 0.01 0.01 0.05 0.00
6.2: 0.14 0.00 0.00 0.00 0.01 0.06 0.00
6.4: 0.03 0.00 0.00 0.00 0.00 0.01 0.00
6.6: 0.01 0.00 0.00 0.00 0.00 0.00 0.00
6.8: 0.03 0.00 0.00 0.00 0.00 0.00 0.00
7.0: 0.06 0.00 0.00 0.00 0.00 0.00 0.00
7.2: 0.09 0.00 0.00 0.00 0.00 0.00 0.00
7.4: 0.09 0.00 0.00 0.00 0.00 0.00 0.00
7.6: 0.14 0.00 0.00 0.00 0.00 0.00 0.00
7.8: 0.43 0.00 0.01 0.00 0.00 0.01 0.01
8.0: 0.55 0.00 0.01 0.01 0.00 0.01 0.01

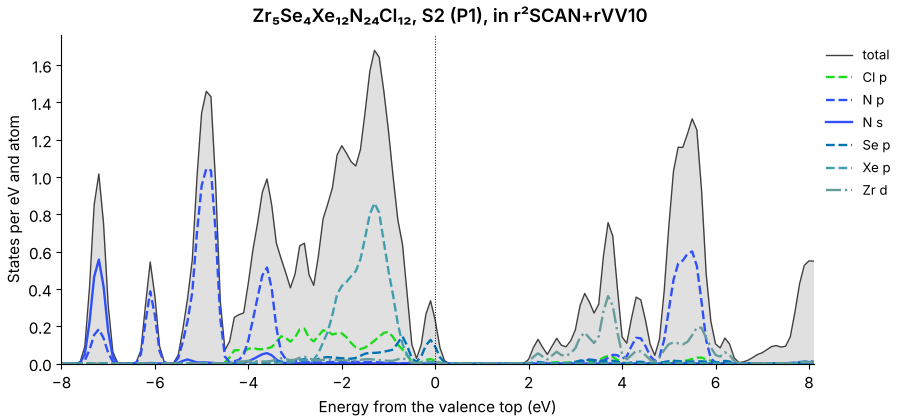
Density of states of S2, smeared by 0.1 eV. The gap on the k-mesh is 2.17 eV. The valence top has most weight on Se p, and the conduction bottom on Zr d. No bands along a path were calculated for this cell of 57 atoms.

S3, an ordered state, has 57 atoms in the cell that was calculated.
Its relaxation, from the learned potential's structure, with the volume in Å³/atom, the pressure in GPa, the largest force in eV/Å and the energy in meV/atom above the last step's:
31.736 +0.18 0.217 +0.55
31.106 +0.32 0.227 +0.73
31.579 -0.01 0.050 +0.06
31.619 -0.06 0.115 +0.17
31.573 -0.01 0.026 0.00
Relaxed:
P1; a 10.502, b 13.115, c 13.674, α 78.6, β 77.1, γ 86.5
Zr 0.554 0.131 0.750
Zr 0.812 0.908 0.730
Zr 0.152 0.772 0.755
Zr 0.408 0.548 0.726
Zr 0.483 0.839 0.741
Se 0.248 0.868 0.857
Se 0.364 0.754 0.621
Se 0.719 0.808 0.630
Se 0.598 0.927 0.861
Xe 0.913 0.453 0.124
Xe 0.271 0.557 0.112
Xe 0.972 0.791 0.120
Xe 0.619 0.690 0.089
Xe 0.565 0.319 0.108
Xe 0.988 0.927 0.372
Xe 0.666 0.140 0.367
Xe 0.630 0.810 0.358
Xe 0.801 0.488 0.846
Xe 0.274 0.686 0.365
Xe 0.594 0.473 0.365
Xe 0.317 0.939 0.118
N 0.961 0.053 0.885
N 0.234 0.391 0.392
N 0.141 0.156 0.661
N 0.959 0.392 0.609
N 0.964 0.108 0.124
N 0.024 0.196 0.425
N 0.076 0.299 0.834
N 0.049 0.672 0.641
N 0.321 0.007 0.426
N 0.634 0.026 0.132
N 0.921 0.611 0.381
N 0.201 0.264 0.161
N 0.237 0.229 0.093
N 0.316 0.061 0.355
N 0.704 0.000 0.069
N 0.945 0.529 0.375
N 0.099 0.326 0.899
N 0.977 0.251 0.372
N 0.911 0.173 0.086
N 0.003 0.634 0.593
N 0.301 0.331 0.363
N 0.216 0.200 0.601
N 0.889 0.338 0.600
N 0.913 0.013 0.841
Cl 0.469 0.018 0.636
Cl 0.494 0.658 0.844
Cl 0.344 0.134 0.852
Cl 0.546 0.273 0.617
Cl 0.417 0.405 0.858
Cl 0.289 0.481 0.627
Cl 0.673 0.199 0.849
Cl 0.171 0.592 0.844
Cl 0.059 0.919 0.638
Cl 0.791 0.086 0.635
Cl 0.617 0.547 0.621
Cl 0.907 0.764 0.849
Zr has 2 to 5 Cl at 2.34–2.74 Å (uncounted ones from 2.65, among them N); N–N contacts of 1.10 Å.
By those neighbours, the Zr polyhedra share corners and edges with one another and form chains; no two Se share an anion; no two Xe share an anion. All the bonds between cations and anions together form isolated groups and chains.

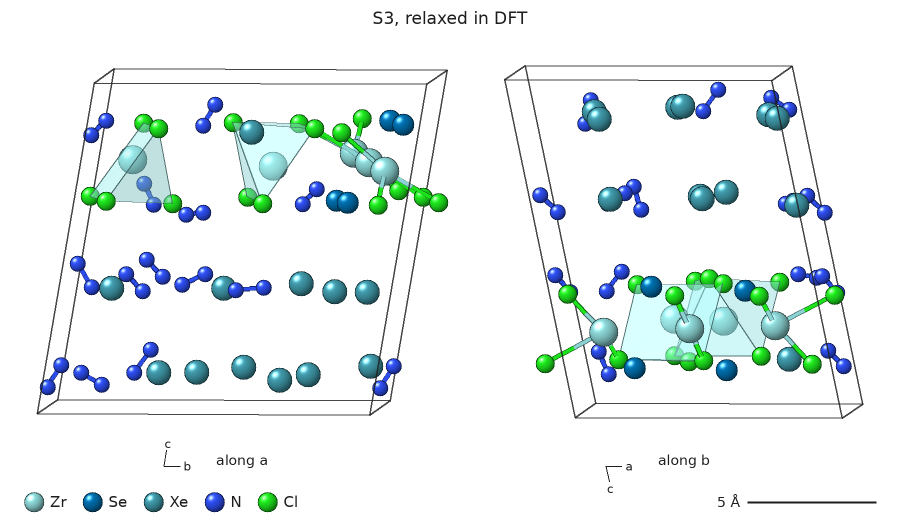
S3, relaxed in DFT, seen along a (left) and along b (right), with its conventional cell outlined. Polyhedra are drawn round Zr where four to nine neighbours enclose it.

Volume 31.57 Å³/atom. Energy +0.5 meV/atom above DFT's lowest, where the learned potential had +0.1 above its own lowest of these.
On the final k-mesh, 3×2×2, the largest force is 0.028 eV/Å.
The gap is 2.17 eV, and direct to within 0.005 eV.
The valence top lies at k = (0.333, 0.000, 0.500) in the calculated cell's axes, and is 75% Se p, 9% Cl p, 7% Xe p and 6% Zr d. Its inverse masses along x, y and z are 0.23, 0.02 and 0.07 per electron mass.
The conduction bottom lies at k = (0.333, 0.000, 0.000) in the calculated cell's axes, and is 73% Zr d, 11% Se p, 4% Zr s, 4% Se d and 4% N p. Its inverse masses along x, y and z are 0.40, 0.00 and 0.00 per electron mass.
The relaxation and the bands in r²SCAN+rVV10 took 5714 s on 16 CPU cores (AMD EPYC).
In our DFT code, on that code's own k-mesh, r²SCAN without rVV10 gives a gap of 2.14 eV and the hybrid with 39.2% exact exchange 4.51 eV. That share is 1/ε∞, with ε∞ = 2.55 from r²SCAN's linear response for F1-1, since this one's own ε∞ wasn't calculated. Adding the shift gives 4.55 eV.
The density of states per eV and atom, smeared by 0.1 eV, against the energy in eV from the valence top. An orbital's share counts only what lies in the atoms' spheres. Energies with no states are left out. Columns: total, N s, N p, Cl p, Se p, Zr d, Xe p.
-7.6: 0.03 0.02 0.01 0.00 0.00 0.00 0.00
-7.4: 0.51 0.28 0.09 0.00 0.00 0.00 0.00
-7.2: 0.82 0.45 0.15 0.00 0.00 0.00 0.00
-7.0: 0.37 0.20 0.07 0.00 0.00 0.00 0.00
-6.8: 0.02 0.01 0.00 0.00 0.00 0.00 0.00
-6.4: 0.01 0.00 0.01 0.00 0.00 0.00 0.00
-6.2: 0.34 0.00 0.24 0.00 0.00 0.00 0.00
-6.0: 0.33 0.00 0.24 0.00 0.00 0.00 0.00
-5.8: 0.01 0.00 0.01 0.00 0.00 0.00 0.00
-5.6: 0.02 0.00 0.01 0.00 0.00 0.00 0.00
-5.4: 0.35 0.02 0.23 0.00 0.00 0.00 0.00
-5.2: 0.52 0.01 0.36 0.00 0.00 0.00 0.00
-5.0: 1.21 0.01 0.86 0.00 0.00 0.00 0.00
-4.8: 1.25 0.01 0.90 0.00 0.00 0.00 0.00
-4.6: 0.50 0.00 0.37 0.00 0.00 0.00 0.00
-4.4: 0.12 0.00 0.01 0.03 0.00 0.00 0.00
-4.2: 0.26 0.00 0.02 0.07 0.00 0.01 0.00
-4.0: 0.48 0.01 0.15 0.08 0.00 0.02 0.00
-3.8: 0.75 0.04 0.36 0.07 0.00 0.01 0.01
-3.6: 0.87 0.05 0.43 0.08 0.00 0.01 0.01
-3.4: 0.68 0.03 0.23 0.11 0.01 0.02 0.01
-3.2: 0.52 0.00 0.04 0.14 0.01 0.03 0.01
-3.0: 0.47 0.00 0.01 0.14 0.01 0.02 0.01
-2.8: 0.65 0.00 0.01 0.19 0.02 0.04 0.02
-2.6: 0.43 0.00 0.01 0.12 0.02 0.02 0.02
-2.4: 0.79 0.00 0.01 0.18 0.03 0.02 0.12
-2.2: 1.00 0.00 0.01 0.15 0.03 0.02 0.31
-2.0: 1.13 0.00 0.01 0.17 0.03 0.02 0.38
-1.8: 1.10 0.00 0.01 0.12 0.03 0.02 0.46
-1.6: 1.21 0.00 0.01 0.08 0.04 0.02 0.60
-1.4: 1.51 0.00 0.01 0.10 0.05 0.02 0.78
-1.2: 1.59 0.00 0.01 0.15 0.06 0.02 0.78
-1.0: 1.30 0.00 0.00 0.17 0.07 0.02 0.53
-0.8: 0.74 0.00 0.00 0.10 0.11 0.02 0.20
-0.6: 0.37 0.00 0.00 0.04 0.10 0.02 0.04
-0.4: 0.03 0.00 0.00 0.00 0.01 0.00 0.00
-0.2: 0.26 0.00 0.00 0.02 0.10 0.01 0.01
0.0: 0.24 0.00 0.00 0.02 0.09 0.01 0.01
0.2: 0.02 0.00 0.00 0.00 0.01 0.00 0.00
2.0: 0.02 0.00 0.00 0.00 0.00 0.01 0.00
2.2: 0.13 0.00 0.00 0.00 0.01 0.06 0.00
2.4: 0.05 0.00 0.00 0.00 0.00 0.02 0.00
2.6: 0.14 0.00 0.00 0.01 0.00 0.06 0.00
2.8: 0.09 0.00 0.00 0.00 0.00 0.04 0.00
3.0: 0.18 0.00 0.00 0.01 0.01 0.08 0.00
3.2: 0.38 0.00 0.02 0.01 0.02 0.17 0.00
3.4: 0.26 0.00 0.02 0.01 0.02 0.11 0.00
3.6: 0.57 0.00 0.02 0.03 0.01 0.28 0.00
3.8: 0.70 0.00 0.05 0.04 0.02 0.32 0.00
4.0: 0.15 0.00 0.03 0.01 0.00 0.05 0.00
4.2: 0.26 0.00 0.10 0.00 0.01 0.05 0.00
4.4: 0.33 0.00 0.13 0.00 0.01 0.07 0.00
4.6: 0.09 0.00 0.04 0.00 0.00 0.02 0.00
4.8: 0.13 0.00 0.03 0.00 0.00 0.04 0.00
5.0: 0.71 0.00 0.27 0.01 0.01 0.11 0.00
5.2: 1.32 0.00 0.64 0.01 0.01 0.10 0.00
5.4: 1.10 0.00 0.51 0.02 0.01 0.12 0.00
5.6: 1.11 0.00 0.43 0.03 0.01 0.19 0.00
5.8: 0.58 0.00 0.20 0.02 0.01 0.13 0.00
6.0: 0.14 0.00 0.02 0.01 0.01 0.05 0.00
6.2: 0.14 0.00 0.00 0.00 0.01 0.06 0.00
6.4: 0.03 0.00 0.00 0.00 0.00 0.01 0.00
6.6: 0.01 0.00 0.00 0.00 0.00 0.00 0.00
6.8: 0.03 0.00 0.00 0.00 0.00 0.00 0.00
7.0: 0.07 0.00 0.00 0.00 0.00 0.00 0.00
7.2: 0.08 0.00 0.00 0.00 0.00 0.00 0.00
7.4: 0.08 0.00 0.00 0.00 0.00 0.00 0.00
7.6: 0.17 0.00 0.00 0.00 0.00 0.00 0.00
7.8: 0.42 0.00 0.01 0.00 0.00 0.00 0.01
8.0: 0.56 0.00 0.01 0.01 0.00 0.01 0.01

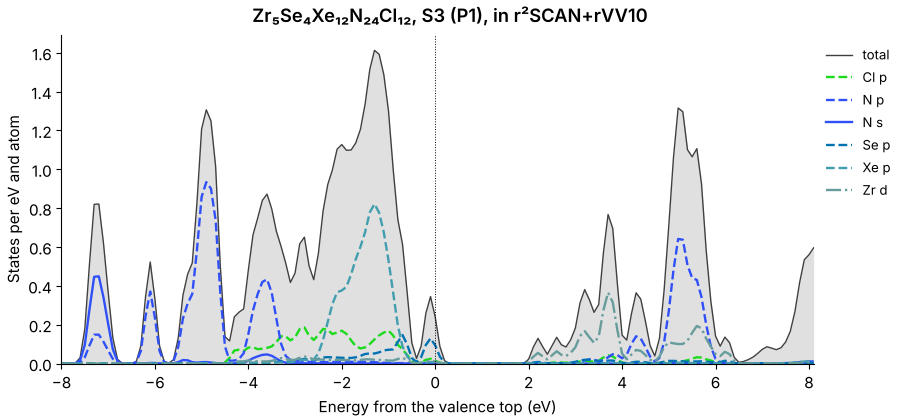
Density of states of S3, smeared by 0.1 eV. The gap on the k-mesh is 2.17 eV. The valence top has most weight on Se p, and the conduction bottom on Zr d. No bands along a path were calculated for this cell of 57 atoms.

S37, an ordered state, has 57 atoms in the cell that was calculated.
Relaxed:
P1; a 10.515, b 13.164, c 13.315, α 84.9, β 80.5, γ 85.2
Zr 0.214 0.667 0.744
Zr 0.466 0.436 0.724
Zr 0.811 0.305 0.754
Zr 0.072 0.080 0.746
Zr 0.137 0.376 0.736
Se 0.908 0.425 0.845
Se 0.017 0.265 0.625
Se 0.365 0.324 0.627
Se 0.263 0.475 0.854
Xe 0.026 0.773 0.122
Xe 0.684 0.987 0.119
Xe 0.371 0.564 0.115
Xe 0.022 0.446 0.113
Xe 0.682 0.313 0.110
Xe 0.858 0.929 0.397
Xe 0.509 0.137 0.382
Xe 0.890 0.578 0.389
Xe 0.453 0.032 0.886
Xe 0.530 0.785 0.371
Xe 0.540 0.463 0.371
Xe 0.028 0.116 0.134
N 0.618 0.592 0.885
N 0.222 0.343 0.320
N 0.782 0.675 0.664
N 0.600 0.901 0.649
N 0.320 0.934 0.169
N 0.888 0.279 0.350
N 0.717 0.821 0.853
N 0.704 0.180 0.656
N 0.144 0.087 0.403
N 0.699 0.695 0.088
N 0.184 0.736 0.359
N 0.359 0.207 0.118
N 0.336 0.266 0.059
N 0.198 0.012 0.401
N 0.714 0.622 0.133
N 0.222 0.657 0.377
N 0.773 0.882 0.872
N 0.829 0.252 0.422
N 0.356 0.859 0.143
N 0.652 0.130 0.617
N 0.185 0.379 0.392
N 0.855 0.725 0.622
N 0.526 0.855 0.631
N 0.572 0.550 0.835
Cl 0.119 0.542 0.629
Cl 0.159 0.214 0.852
Cl 0.011 0.685 0.847
Cl 0.199 0.793 0.611
Cl 0.090 0.958 0.883
Cl 0.948 0.997 0.652
Cl 0.336 0.744 0.846
Cl 0.843 0.145 0.859
Cl 0.705 0.427 0.628
Cl 0.440 0.603 0.629
Cl 0.276 0.057 0.645
Cl 0.571 0.308 0.846
Zr has 2 to 5 Cl at 2.34–2.74 Å (uncounted ones from 2.62, among them N); N–N contacts of 1.10 Å.
By those neighbours, the Zr polyhedra share corners and edges with one another and form chains; no two Se share an anion; no two Xe share an anion. All the bonds between cations and anions together form isolated groups and chains.
Volume 31.69 Å³/atom. Energy +1.4 meV/atom above DFT's lowest, where the learned potential had +0.9 above its own lowest of these.
On the final k-mesh, 3×2×2, the largest force is 0.026 eV/Å.
The gap is 2.15 eV, and direct to within 0.005 eV.
The valence top lies at k = (0.333, 0.000, 0.000) in the calculated cell's axes, and is 76% Se p, 9% Cl p, 7% Xe p and 6% Zr d. Its inverse masses along x, y and z are 0.20, 0.02 and 0.03 per electron mass.
The conduction bottom lies at k = (0.333, 0.500, 0.000) in the calculated cell's axes, and is 73% Zr d, 11% Se p, 4% N p, 4% Se d and 4% Zr s. Its inverse masses along x, y and z are 0.42, 0.00 and 0.00 per electron mass.
The relaxation and the bands in r²SCAN+rVV10 took 5156 s on 16 CPU cores (AMD EPYC).
In our DFT code, on that code's own k-mesh, r²SCAN without rVV10 gives a gap of 2.12 eV and the hybrid with 39.2% exact exchange 4.49 eV. That share is 1/ε∞, with ε∞ = 2.55 from r²SCAN's linear response for F1-1, since this one's own ε∞ wasn't calculated. Adding the shift gives 4.53 eV.

S4, an ordered state, has 57 atoms in the cell that was calculated.
Its relaxation, from the learned potential's structure, with the volume in Å³/atom, the pressure in GPa, the largest force in eV/Å and the energy in meV/atom above the last step's:
31.747 +0.18 0.219 +0.55
31.116 +0.32 0.231 +0.70
31.573 -0.01 0.043 +0.02
31.566 -0.01 0.021 0.00
Relaxed:
P1; a 10.532, b 13.144, c 13.445, α 76.0, β 86.7, γ 85.7
Zr 0.482 0.610 0.755
Zr 0.231 0.845 0.731
Zr 0.881 0.970 0.755
Zr 0.629 0.204 0.730
Zr 0.556 0.907 0.742
Se 0.755 0.828 0.857
Se 0.710 0.046 0.622
Se 0.357 0.987 0.629
Se 0.403 0.769 0.863
Xe 0.984 0.128 0.118
Xe 0.289 0.915 0.091
Xe 0.636 0.018 0.111
Xe 0.588 0.668 0.121
Xe 0.928 0.465 0.118
Xe 0.465 0.796 0.375
Xe 0.801 0.562 0.391
Xe 0.482 0.138 0.358
Xe 0.203 0.216 0.844
Xe 0.827 0.898 0.392
Xe 0.839 0.239 0.372
Xe 0.943 0.790 0.120
N 0.036 0.633 0.882
N 0.146 0.400 0.357
N 0.952 0.626 0.660
N 0.127 0.416 0.599
N 0.277 0.552 0.145
N 0.427 0.485 0.388
N 0.932 0.406 0.838
N 0.015 0.120 0.639
N 0.119 0.691 0.415
N 0.564 0.387 0.097
N 0.169 0.994 0.354
N 0.324 0.234 0.099
N 0.270 0.308 0.099
N 0.157 0.672 0.343
N 0.636 0.321 0.115
N 0.141 0.038 0.413
N 0.879 0.350 0.896
N 0.500 0.436 0.356
N 0.233 0.604 0.078
N 0.074 0.178 0.588
N 0.178 0.322 0.344
N 0.862 0.605 0.636
N 0.200 0.473 0.597
N 0.098 0.695 0.842
Cl 0.606 0.771 0.639
Cl 0.507 0.042 0.845
Cl 0.657 0.563 0.860
Cl 0.532 0.526 0.622
Cl 0.571 0.286 0.864
Cl 0.783 0.315 0.638
Cl 0.332 0.501 0.857
Cl 0.828 0.107 0.849
Cl 0.016 0.877 0.637
Cl 0.283 0.707 0.639
Cl 0.460 0.255 0.620
Cl 0.096 0.939 0.849
Zr has 2 to 5 Cl at 2.34–2.74 Å (uncounted ones from 2.62, among them N); N–N contacts of 1.10 Å.
By those neighbours, the Zr polyhedra share corners and edges with one another and form chains; no two Se share an anion; no two Xe share an anion. All the bonds between cations and anions together form isolated groups and chains.

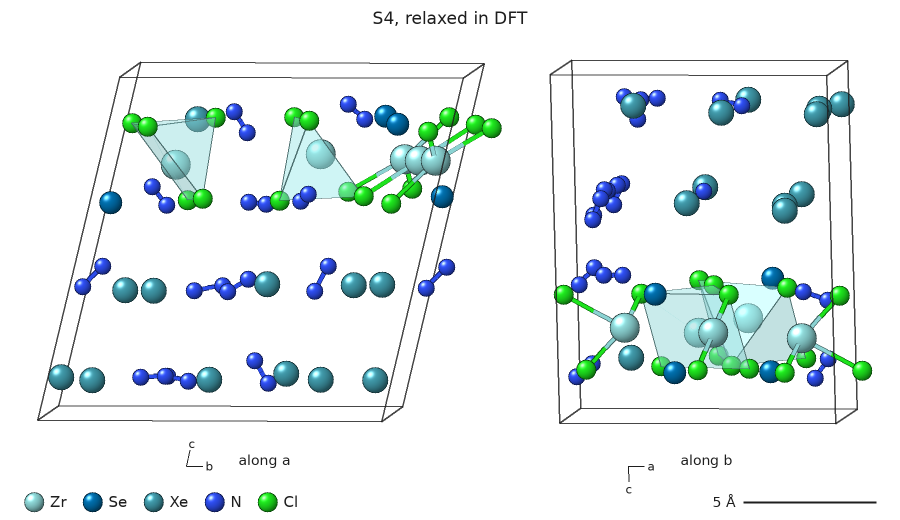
S4, relaxed in DFT, seen along a (left) and along b (right), with its conventional cell outlined. Polyhedra are drawn round Zr where four to nine neighbours enclose it.

Volume 31.57 Å³/atom. Energy +0.3 meV/atom above DFT's lowest, where the learned potential had +0.1 above its own lowest of these.
On the final k-mesh, 2×2×2, the largest force is 0.022 eV/Å.
The gap is 2.14 eV, and direct to within 0.005 eV.
The valence top lies at k = (0.500, 0.000, 0.000) in the calculated cell's axes, and is 76% Se p, 8% Cl p, 8% Xe p and 6% Zr d. Its inverse masses along x, y and z are 0.32, 0.03 and 0.09 per electron mass.
The conduction bottom lies at k = (0.500, 0.000, 0.500) in the calculated cell's axes, and is 73% Zr d, 11% Se p, 4% N p, 4% Se d and 4% Zr s. Its inverse masses along x, y and z are 0.77, 0.01 and 0.01 per electron mass.
The relaxation and the bands in r²SCAN+rVV10 took 10078 s on 16 CPU cores (Intel(R) Xeon(R) Processor @ 2.80GHz).
In our DFT code, on that code's own k-mesh, r²SCAN without rVV10 gives a gap of 2.15 eV and the hybrid with 39.2% exact exchange 4.52 eV. That share is 1/ε∞, with ε∞ = 2.55 from r²SCAN's linear response for F1-1, since this one's own ε∞ wasn't calculated. Adding the shift gives 4.52 eV.
The density of states per eV and atom, smeared by 0.1 eV, against the energy in eV from the valence top. An orbital's share counts only what lies in the atoms' spheres. Energies with no states are left out. Columns: total, N s, N p, Cl p, Se p, Zr d, Xe p.
-7.6: 0.06 0.03 0.01 0.00 0.00 0.00 0.00
-7.4: 0.47 0.26 0.09 0.00 0.00 0.00 0.00
-7.2: 0.85 0.47 0.15 0.00 0.00 0.00 0.00
-7.0: 0.36 0.20 0.07 0.00 0.00 0.00 0.00
-6.8: 0.01 0.01 0.00 0.00 0.00 0.00 0.00
-6.4: 0.01 0.00 0.01 0.00 0.00 0.00 0.00
-6.2: 0.37 0.00 0.26 0.00 0.00 0.00 0.00
-6.0: 0.30 0.00 0.22 0.00 0.00 0.00 0.00
-5.8: 0.01 0.00 0.00 0.00 0.00 0.00 0.00
-5.6: 0.01 0.00 0.00 0.00 0.00 0.00 0.00
-5.4: 0.21 0.02 0.14 0.00 0.00 0.00 0.00
-5.2: 0.68 0.01 0.47 0.00 0.00 0.00 0.00
-5.0: 1.31 0.01 0.93 0.00 0.00 0.00 0.00
-4.8: 1.26 0.00 0.91 0.00 0.00 0.00 0.00
-4.6: 0.38 0.00 0.28 0.00 0.00 0.00 0.00
-4.4: 0.14 0.00 0.01 0.04 0.00 0.01 0.00
-4.2: 0.26 0.00 0.03 0.07 0.00 0.01 0.00
-4.0: 0.54 0.02 0.18 0.09 0.00 0.02 0.00
-3.8: 0.69 0.03 0.32 0.07 0.00 0.01 0.00
-3.6: 0.99 0.05 0.51 0.08 0.00 0.01 0.01
-3.4: 0.62 0.02 0.17 0.12 0.01 0.02 0.01
-3.2: 0.46 0.00 0.03 0.13 0.01 0.02 0.01
-3.0: 0.46 0.00 0.01 0.13 0.01 0.02 0.01
-2.8: 0.61 0.00 0.01 0.17 0.02 0.04 0.01
-2.6: 0.51 0.00 0.01 0.14 0.02 0.03 0.02
-2.4: 0.76 0.00 0.01 0.18 0.03 0.02 0.11
-2.2: 1.03 0.00 0.01 0.15 0.03 0.02 0.32
-2.0: 1.18 0.00 0.01 0.16 0.03 0.02 0.42
-1.8: 1.16 0.00 0.01 0.12 0.03 0.02 0.49
-1.6: 1.21 0.00 0.01 0.08 0.04 0.02 0.61
-1.4: 1.50 0.00 0.01 0.10 0.05 0.02 0.78
-1.2: 1.72 0.00 0.01 0.15 0.06 0.02 0.86
-1.0: 1.15 0.00 0.00 0.17 0.07 0.01 0.43
-0.8: 0.65 0.00 0.00 0.09 0.12 0.02 0.13
-0.6: 0.32 0.00 0.00 0.04 0.09 0.02 0.03
-0.4: 0.03 0.00 0.00 0.00 0.01 0.00 0.00
-0.2: 0.29 0.00 0.00 0.02 0.11 0.01 0.01
0.0: 0.21 0.00 0.00 0.01 0.08 0.01 0.01
0.2: 0.01 0.00 0.00 0.00 0.00 0.00 0.00
2.0: 0.03 0.00 0.00 0.00 0.00 0.01 0.00
2.2: 0.12 0.00 0.00 0.00 0.01 0.05 0.00
2.4: 0.06 0.00 0.00 0.00 0.00 0.03 0.00
2.6: 0.13 0.00 0.00 0.01 0.00 0.06 0.00
2.8: 0.10 0.00 0.00 0.00 0.00 0.04 0.00
3.0: 0.20 0.00 0.00 0.01 0.01 0.09 0.00
3.2: 0.39 0.00 0.02 0.01 0.02 0.17 0.00
3.4: 0.25 0.00 0.02 0.01 0.01 0.11 0.00
3.6: 0.66 0.00 0.02 0.04 0.01 0.32 0.00
3.8: 0.62 0.00 0.05 0.03 0.01 0.28 0.00
4.0: 0.11 0.00 0.02 0.00 0.00 0.03 0.00
4.2: 0.24 0.00 0.10 0.00 0.01 0.04 0.00
4.4: 0.34 0.00 0.13 0.00 0.01 0.07 0.00
4.6: 0.10 0.00 0.04 0.00 0.00 0.02 0.00
4.8: 0.19 0.00 0.05 0.00 0.01 0.05 0.00
5.0: 0.76 0.00 0.31 0.01 0.01 0.10 0.00
5.2: 1.15 0.00 0.54 0.01 0.01 0.10 0.00
5.4: 1.14 0.00 0.51 0.02 0.01 0.14 0.00
5.6: 1.25 0.00 0.51 0.03 0.01 0.20 0.00
5.8: 0.50 0.00 0.16 0.02 0.01 0.12 0.00
6.0: 0.09 0.00 0.01 0.01 0.00 0.03 0.00
6.2: 0.13 0.00 0.00 0.00 0.01 0.06 0.00
6.4: 0.03 0.00 0.00 0.00 0.00 0.01 0.00
6.6: 0.01 0.00 0.00 0.00 0.00 0.00 0.00
6.8: 0.03 0.00 0.00 0.00 0.00 0.00 0.00
7.0: 0.06 0.00 0.00 0.00 0.00 0.00 0.00
7.2: 0.08 0.00 0.00 0.00 0.00 0.00 0.00
7.4: 0.11 0.00 0.00 0.00 0.00 0.00 0.00
7.6: 0.16 0.00 0.00 0.00 0.00 0.00 0.00
7.8: 0.40 0.00 0.01 0.00 0.00 0.00 0.01
8.0: 0.56 0.01 0.01 0.01 0.00 0.01 0.01

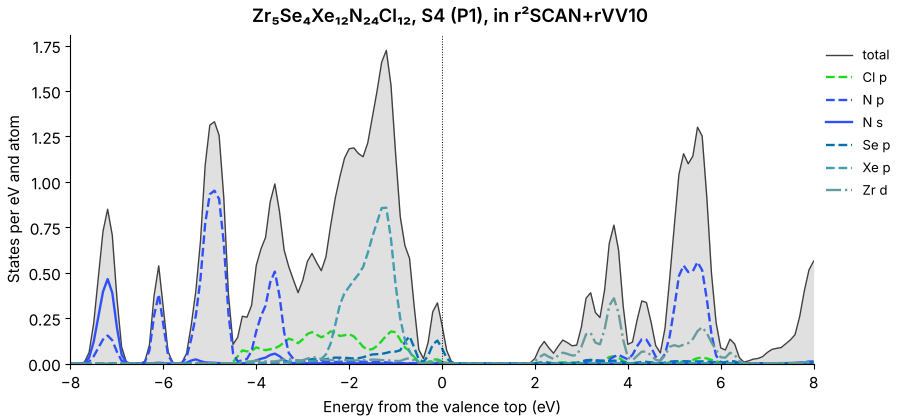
Density of states of S4, smeared by 0.1 eV. The gap on the k-mesh is 2.14 eV. The valence top has most weight on Se p, and the conduction bottom on Zr d. No bands along a path were calculated for this cell of 57 atoms.

S41, an ordered state, has 57 atoms in the cell that was calculated.
Relaxed:
P1; a 10.447, b 13.343, c 13.692, α 78.0, β 76.8, γ 85.0
Zr 0.514 0.146 0.757
Zr 0.780 0.927 0.730
Zr 0.124 0.791 0.756
Zr 0.391 0.574 0.723
Zr 0.452 0.859 0.744
Se 0.215 0.884 0.861
Se 0.339 0.778 0.621
Se 0.689 0.832 0.628
Se 0.566 0.943 0.864
Xe 0.289 0.931 0.130
Xe 0.288 0.260 0.114
Xe 0.938 0.156 0.114
Xe 0.924 0.839 0.105
Xe 0.595 0.693 0.089
Xe 0.936 0.614 0.361
Xe 0.590 0.485 0.373
Xe 0.961 0.931 0.375
Xe 0.773 0.503 0.853
Xe 0.625 0.158 0.372
Xe 0.593 0.832 0.350
Xe 0.934 0.479 0.112
N 0.928 0.075 0.876
N 0.302 0.687 0.338
N 0.105 0.175 0.649
N 0.910 0.415 0.606
N 0.561 0.403 0.133
N 0.977 0.215 0.399
N 0.069 0.330 0.809
N 0.026 0.694 0.644
N 0.247 0.433 0.354
N 0.583 0.064 0.134
N 0.289 0.014 0.435
N 0.274 0.570 0.092
N 0.231 0.645 0.106
N 0.286 0.354 0.353
N 0.649 0.035 0.070
N 0.270 0.078 0.375
N 0.087 0.351 0.878
N 0.966 0.298 0.371
N 0.626 0.340 0.107
N 0.976 0.654 0.603
N 0.239 0.708 0.408
N 0.173 0.220 0.584
N 0.849 0.352 0.605
N 0.879 0.030 0.838
Cl 0.429 0.037 0.642
Cl 0.470 0.679 0.844
Cl 0.304 0.145 0.864
Cl 0.498 0.288 0.626
Cl 0.403 0.430 0.852
Cl 0.275 0.512 0.620
Cl 0.632 0.213 0.854
Cl 0.151 0.612 0.844
Cl 0.028 0.938 0.638
Cl 0.753 0.104 0.637
Cl 0.603 0.574 0.619
Cl 0.877 0.782 0.848
Zr has 2 to 5 N/Cl at 2.34–2.75 Å (uncounted ones from 2.64); N–N contacts of 1.10 Å.
By those neighbours, the Zr polyhedra share corners and edges with one another and form chains; no two Se share an anion; no two Xe share an anion. All the bonds between cations and anions together form isolated groups and chains.
Volume 31.85 Å³/atom. Energy +1.5 meV/atom above DFT's lowest, where the learned potential had +1.0 above its own lowest of these.
On the final k-mesh, 3×2×2, the largest force is 0.028 eV/Å.
The gap is 2.17 eV, and direct to within rounding.
The valence top lies at k = (0.333, 0.000, 0.500) in the calculated cell's axes, and is 75% Se p, 9% Cl p, 7% Xe p and 6% Zr d. Its inverse masses along x, y and z are 0.23, 0.04 and 0.10 per electron mass.
The conduction bottom lies at k = (0.333, 0.000, 0.000) in the calculated cell's axes, and is 73% Zr d, 12% Se p, 4% Se d, 4% Zr s and 3% N p. Its inverse masses along x, y and z are 0.39, 0.01 and 0.01 per electron mass.
The relaxation and the bands in r²SCAN+rVV10 took 7665 s on 16 CPU cores (Intel(R) Xeon(R) Processor).
In our DFT code, on that code's own k-mesh, r²SCAN without rVV10 gives a gap of 2.13 eV and the hybrid with 39.2% exact exchange 4.50 eV. That share is 1/ε∞, with ε∞ = 2.55 from r²SCAN's linear response for F1-1, since this one's own ε∞ wasn't calculated. Adding the shift gives 4.54 eV.

S45, an ordered state, has 57 atoms in the cell that was calculated.
Relaxed:
P1; a 10.464, b 13.203, c 13.253, α 92.7, β 91.4, γ 94.6
Zr 0.482 0.144 0.245
Zr 0.227 0.919 0.270
Zr 0.877 0.787 0.245
Zr 0.625 0.560 0.273
Zr 0.552 0.852 0.259
Se 0.752 0.896 0.144
Se 0.706 0.750 0.378
Se 0.350 0.808 0.373
Se 0.401 0.954 0.139
Xe 0.946 0.820 0.885
Xe 0.229 0.366 0.888
Xe 0.597 0.266 0.888
Xe 0.581 0.919 0.872
Xe 0.245 0.053 0.880
Xe 0.456 0.413 0.631
Xe 0.813 0.631 0.634
Xe 0.471 0.086 0.620
Xe 0.190 0.509 0.168
Xe 0.826 0.312 0.623
Xe 0.825 0.961 0.610
Xe 0.595 0.593 0.895
N 0.097 0.033 0.154
N 0.192 0.848 0.671
N 0.941 0.170 0.316
N 0.188 0.336 0.393
N 0.968 0.545 0.928
N 0.464 0.720 0.658
N 0.890 0.354 0.122
N 0.008 0.673 0.362
N 0.181 0.598 0.634
N 0.877 0.103 0.896
N 0.104 0.149 0.565
N 0.288 0.737 0.954
N 0.258 0.682 0.891
N 0.138 0.538 0.680
N 0.925 0.144 0.836
N 0.149 0.184 0.635
N 0.917 0.313 0.053
N 0.506 0.774 0.605
N 0.913 0.490 0.876
N 0.064 0.626 0.410
N 0.173 0.882 0.598
N 0.871 0.196 0.369
N 0.149 0.388 0.450
N 0.042 0.081 0.106
Cl 0.604 0.017 0.360
Cl 0.502 0.686 0.160
Cl 0.663 0.158 0.144
Cl 0.532 0.267 0.375
Cl 0.570 0.436 0.144
Cl 0.775 0.478 0.369
Cl 0.337 0.223 0.142
Cl 0.824 0.620 0.156
Cl 0.009 0.918 0.360
Cl 0.279 0.085 0.359
Cl 0.451 0.545 0.380
Cl 0.095 0.788 0.155
Zr has 2 to 5 Cl at 2.34–2.73 Å (uncounted ones from 2.64, among them N); N–N contacts of 1.10 Å.
By those neighbours, the Zr polyhedra share corners and edges with one another and form chains; no two Se share an anion; no two Xe share an anion. All the bonds between cations and anions together form isolated groups and chains.
Volume 31.97 Å³/atom. Energy +1.8 meV/atom above DFT's lowest, where the learned potential had +1.1 above its own lowest of these.
On the final k-mesh, 3×2×2, the largest force is 0.021 eV/Å.
The gap is 2.19 eV, and direct.
The valence top lies at k = (0.333, 0.000, 0.000) in the calculated cell's axes, and is 76% Se p, 10% Cl p, 6% Zr d and 5% Xe p. Its inverse masses along x, y and z are 0.21, 0.03 and 0.02 per electron mass.
The conduction bottom lies at k = (0.333, 0.000, 0.000) in the calculated cell's axes, and is 73% Zr d, 11% Se p, 4% Se d, 4% N p and 4% Zr s. Its inverse masses along x, y and z are 0.40, 0.01 and 0.01 per electron mass.
The relaxation and the bands in r²SCAN+rVV10 took 4018 s on 16 CPU cores (AMD EPYC).
In our DFT code, on that code's own k-mesh, r²SCAN without rVV10 gives a gap of 2.16 eV and the hybrid with 39.2% exact exchange 4.54 eV. That share is 1/ε∞, with ε∞ = 2.55 from r²SCAN's linear response for F1-1, since this one's own ε∞ wasn't calculated. Adding the shift gives 4.57 eV.

S5, an ordered state, has 57 atoms in the cell that was calculated.
Its relaxation, from the learned potential's structure, with the volume in Å³/atom, the pressure in GPa, the largest force in eV/Å and the energy in meV/atom above the last step's:
31.758 +0.17 0.217 +0.56
31.126 +0.32 0.227 +0.75
31.599 -0.01 0.074 +0.07
31.600 -0.04 0.057 +0.06
31.592 0.00 0.028 0.00
Relaxed:
P1; a 10.485, b 13.220, c 13.637, α 76.1, β 79.1, γ 85.4
Zr 0.527 0.148 0.764
Zr 0.788 0.928 0.735
Zr 0.133 0.792 0.758
Zr 0.393 0.571 0.732
Zr 0.460 0.860 0.746
Se 0.230 0.883 0.861
Se 0.341 0.780 0.624
Se 0.691 0.837 0.631
Se 0.581 0.938 0.869
Xe 0.314 0.911 0.134
Xe 0.602 0.345 0.120
Xe 0.960 0.143 0.122
Xe 0.953 0.808 0.117
Xe 0.617 0.678 0.094
Xe 0.008 0.239 0.390
Xe 0.667 0.466 0.376
Xe 0.990 0.904 0.380
Xe 0.794 0.507 0.845
Xe 0.653 0.120 0.384
Xe 0.614 0.805 0.359
Xe 0.959 0.475 0.114
N 0.943 0.066 0.888
N 0.329 0.657 0.344
N 0.118 0.176 0.671
N 0.926 0.422 0.602
N 0.258 0.277 0.127
N 0.035 0.546 0.352
N 0.068 0.323 0.832
N 0.033 0.699 0.640
N 0.323 0.395 0.388
N 0.607 0.046 0.137
N 0.294 0.025 0.434
N 0.297 0.547 0.138
N 0.266 0.620 0.090
N 0.350 0.319 0.371
N 0.676 0.016 0.078
N 0.318 0.054 0.350
N 0.101 0.343 0.896
N 0.969 0.611 0.367
N 0.316 0.211 0.103
N 0.989 0.664 0.591
N 0.261 0.684 0.405
N 0.180 0.232 0.612
N 0.853 0.363 0.614
N 0.892 0.024 0.847
Cl 0.435 0.045 0.646
Cl 0.482 0.676 0.848
Cl 0.323 0.143 0.870
Cl 0.507 0.295 0.632
Cl 0.412 0.425 0.866
Cl 0.269 0.507 0.634
Cl 0.650 0.211 0.863
Cl 0.161 0.610 0.849
Cl 0.030 0.944 0.642
Cl 0.759 0.110 0.645
Cl 0.596 0.573 0.625
Cl 0.892 0.777 0.852
Zr has 2 to 5 Cl at 2.34–2.73 Å (uncounted ones from 2.63, among them N); N–N contacts of 1.10 Å.
By those neighbours, the Zr polyhedra share corners and edges with one another and form chains; no two Se share an anion; no two Xe share an anion. All the bonds between cations and anions together form isolated groups and chains.

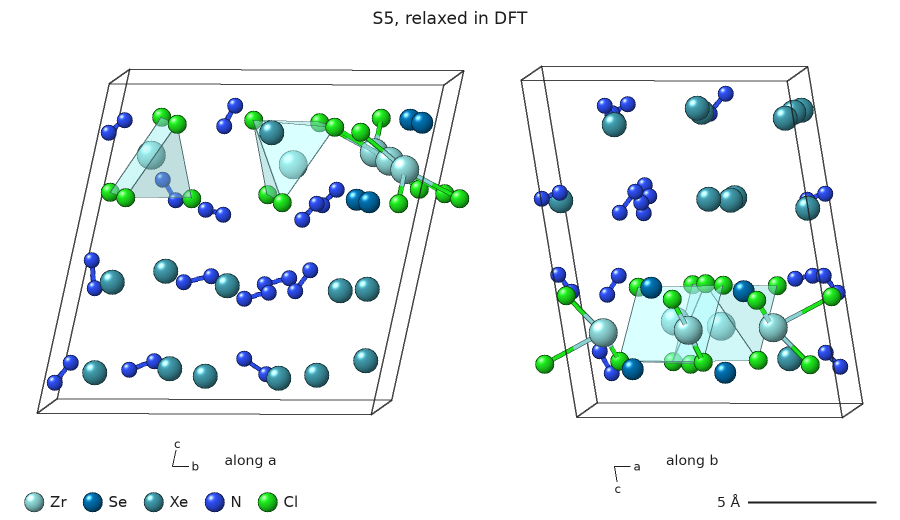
S5, relaxed in DFT, seen along a (left) and along b (right), with its conventional cell outlined. Polyhedra are drawn round Zr where four to nine neighbours enclose it.

Volume 31.59 Å³/atom. Energy +0.1 meV/atom above DFT's lowest, where the learned potential had +0.1 above its own lowest of these.
On the final k-mesh, 3×2×2, the largest force is 0.029 eV/Å.
The gap is 2.18 eV, and direct.
The valence top lies at k = (0.333, 0.000, 0.500) in the calculated cell's axes, and is 76% Se p, 10% Cl p, 7% Zr d and 6% Xe p. Its inverse masses along x, y and z are 0.23, 0.03 and 0.04 per electron mass.
The conduction bottom lies at k = (0.333, 0.000, 0.500) in the calculated cell's axes, and is 73% Zr d, 12% Se p, 4% Se d, 4% Zr s and 4% N p. Its inverse masses along x, y and z are 0.38, -0.01 and 0.00 per electron mass.
The relaxation and the bands in r²SCAN+rVV10 took 5442 s on 16 CPU cores (AMD EPYC).
In our DFT code, on that code's own k-mesh, r²SCAN without rVV10 gives a gap of 2.14 eV and the hybrid with 39.2% exact exchange 4.52 eV. That share is 1/ε∞, with ε∞ = 2.55 from r²SCAN's linear response for F1-1, since this one's own ε∞ wasn't calculated. Adding the shift gives 4.56 eV.
The density of states per eV and atom, smeared by 0.1 eV, against the energy in eV from the valence top. An orbital's share counts only what lies in the atoms' spheres. Energies with no states are left out. Columns: total, N s, N p, Cl p, Se p, Zr d, Xe p.
-7.6: 0.01 0.00 0.00 0.00 0.00 0.00 0.00
-7.4: 0.39 0.21 0.07 0.00 0.00 0.00 0.00
-7.2: 0.85 0.47 0.15 0.00 0.00 0.00 0.00
-7.0: 0.44 0.24 0.08 0.00 0.00 0.00 0.00
-6.8: 0.06 0.03 0.01 0.00 0.00 0.00 0.00
-6.4: 0.01 0.00 0.00 0.00 0.00 0.00 0.00
-6.2: 0.31 0.00 0.22 0.00 0.00 0.00 0.00
-6.0: 0.37 0.00 0.26 0.00 0.00 0.00 0.00
-5.8: 0.01 0.00 0.01 0.00 0.00 0.00 0.00
-5.4: 0.17 0.01 0.11 0.00 0.00 0.00 0.00
-5.2: 0.48 0.02 0.32 0.00 0.00 0.00 0.00
-5.0: 1.32 0.00 0.94 0.00 0.00 0.00 0.00
-4.8: 1.41 0.00 1.01 0.00 0.00 0.00 0.00
-4.6: 0.48 0.00 0.34 0.00 0.00 0.00 0.00
-4.4: 0.13 0.00 0.01 0.03 0.00 0.00 0.00
-4.2: 0.25 0.00 0.02 0.07 0.00 0.01 0.00
-4.0: 0.40 0.01 0.11 0.08 0.00 0.01 0.00
-3.8: 0.82 0.04 0.40 0.08 0.00 0.01 0.01
-3.6: 0.84 0.04 0.41 0.08 0.00 0.01 0.01
-3.4: 0.69 0.03 0.25 0.11 0.01 0.02 0.01
-3.2: 0.52 0.01 0.05 0.14 0.01 0.03 0.01
-3.0: 0.47 0.00 0.02 0.13 0.01 0.02 0.01
-2.8: 0.65 0.00 0.01 0.19 0.02 0.04 0.02
-2.6: 0.41 0.00 0.01 0.12 0.02 0.02 0.01
-2.4: 0.68 0.00 0.01 0.17 0.03 0.02 0.08
-2.2: 1.02 0.00 0.01 0.15 0.04 0.02 0.30
-2.0: 1.18 0.00 0.01 0.17 0.03 0.02 0.41
-1.8: 1.14 0.00 0.01 0.13 0.03 0.02 0.47
-1.6: 1.21 0.00 0.01 0.07 0.04 0.02 0.61
-1.4: 1.56 0.00 0.01 0.09 0.05 0.02 0.82
-1.2: 1.79 0.00 0.01 0.16 0.06 0.02 0.90
-1.0: 1.25 0.00 0.00 0.18 0.07 0.01 0.48
-0.8: 0.61 0.00 0.00 0.10 0.12 0.02 0.09
-0.6: 0.33 0.00 0.00 0.04 0.10 0.02 0.02
-0.4: 0.02 0.00 0.00 0.00 0.01 0.00 0.00
-0.2: 0.26 0.00 0.00 0.02 0.10 0.01 0.00
0.0: 0.23 0.00 0.00 0.01 0.09 0.01 0.01
0.2: 0.02 0.00 0.00 0.00 0.01 0.00 0.00
2.0: 0.02 0.00 0.00 0.00 0.00 0.01 0.00
2.2: 0.13 0.00 0.00 0.00 0.01 0.06 0.00
2.4: 0.05 0.00 0.00 0.00 0.00 0.02 0.00
2.6: 0.14 0.00 0.00 0.01 0.00 0.06 0.00
2.8: 0.09 0.00 0.00 0.00 0.00 0.04 0.00
3.0: 0.17 0.00 0.00 0.01 0.01 0.08 0.00
3.2: 0.37 0.00 0.02 0.01 0.02 0.17 0.00
3.4: 0.28 0.00 0.02 0.01 0.02 0.11 0.00
3.6: 0.57 0.00 0.02 0.03 0.01 0.27 0.00
3.8: 0.69 0.00 0.05 0.04 0.02 0.31 0.00
4.0: 0.15 0.00 0.03 0.01 0.00 0.05 0.00
4.2: 0.22 0.00 0.09 0.00 0.00 0.04 0.00
4.4: 0.35 0.00 0.13 0.00 0.01 0.07 0.00
4.6: 0.12 0.00 0.05 0.00 0.00 0.03 0.00
4.8: 0.11 0.00 0.02 0.00 0.00 0.03 0.00
5.0: 0.61 0.00 0.21 0.01 0.01 0.11 0.00
5.2: 1.16 0.00 0.54 0.01 0.01 0.10 0.00
5.4: 1.34 0.00 0.65 0.02 0.01 0.12 0.00
5.6: 1.18 0.00 0.47 0.03 0.01 0.19 0.00
5.8: 0.58 0.00 0.18 0.02 0.01 0.14 0.00
6.0: 0.11 0.00 0.01 0.01 0.01 0.04 0.00
6.2: 0.12 0.00 0.00 0.00 0.01 0.05 0.00
6.4: 0.05 0.00 0.00 0.00 0.01 0.02 0.00
6.6: 0.01 0.00 0.00 0.00 0.00 0.00 0.00
6.8: 0.02 0.00 0.00 0.00 0.00 0.00 0.00
7.0: 0.06 0.00 0.00 0.00 0.00 0.00 0.00
7.2: 0.10 0.00 0.00 0.00 0.00 0.00 0.00
7.4: 0.09 0.00 0.00 0.00 0.00 0.00 0.00
7.6: 0.13 0.00 0.00 0.00 0.00 0.00 0.00
7.8: 0.38 0.00 0.01 0.00 0.00 0.00 0.01
8.0: 0.56 0.00 0.01 0.01 0.00 0.01 0.01

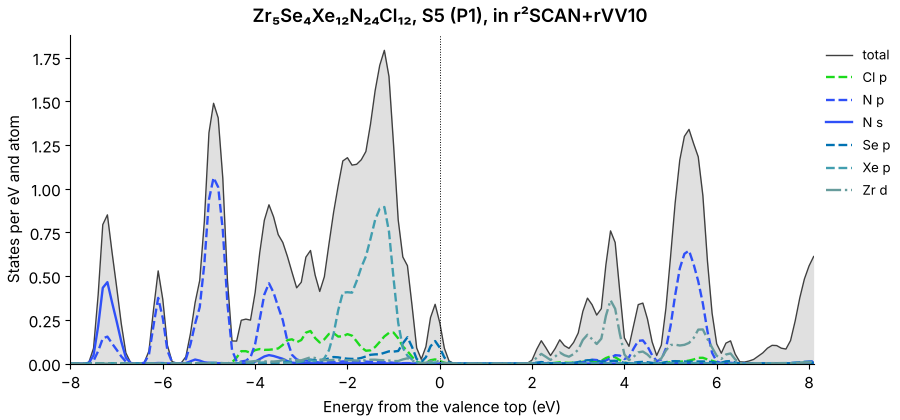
Density of states of S5, smeared by 0.1 eV. The gap on the k-mesh is 2.18 eV. The valence top has most weight on Se p, and the conduction bottom on Zr d. No bands along a path were calculated for this cell of 57 atoms.

S6, an ordered state, has 57 atoms in the cell that was calculated.
Its relaxation, from the learned potential's structure, with the volume in Å³/atom, the pressure in GPa, the largest force in eV/Å and the energy in meV/atom above the last step's:
31.687 +0.17 0.215 +0.58
31.057 +0.31 0.224 +0.72
31.501 -0.02 0.048 +0.03
31.454 -0.02 0.025 0.00
Relaxed:
P1; a 10.515, b 13.136, c 14.360, α 114.8, β 91.0, γ 94.2
Zr 0.522 0.615 0.254
Zr 0.774 0.855 0.276
Zr 0.121 0.972 0.249
Zr 0.376 0.210 0.270
Zr 0.447 0.913 0.265
Se 0.235 0.806 0.151
Se 0.307 0.080 0.382
Se 0.659 0.019 0.378
Se 0.587 0.748 0.144
Xe 0.966 0.043 0.868
Xe 0.670 0.836 0.907
Xe 0.332 0.960 0.890
Xe 0.370 0.590 0.884
Xe 0.013 0.378 0.880
Xe 0.596 0.900 0.642
Xe 0.199 0.334 0.622
Xe 0.550 0.230 0.648
Xe 0.786 0.191 0.148
Xe 0.218 0.994 0.618
Xe 0.254 0.659 0.623
Xe 0.023 0.718 0.882
N 0.951 0.609 0.121
N 0.891 0.482 0.629
N 0.068 0.649 0.340
N 0.891 0.448 0.384
N 0.698 0.511 0.853
N 0.617 0.585 0.630
N 0.061 0.387 0.156
N 0.998 0.149 0.359
N 0.934 0.768 0.577
N 0.388 0.319 0.913
N 0.869 0.119 0.653
N 0.640 0.170 0.902
N 0.684 0.250 0.906
N 0.901 0.758 0.645
N 0.311 0.250 0.886
N 0.906 0.129 0.585
N 0.106 0.315 0.101
N 0.549 0.517 0.630
N 0.737 0.550 0.933
N 0.944 0.220 0.406
N 0.856 0.405 0.637
N 0.152 0.626 0.370
N 0.818 0.508 0.408
N 0.895 0.679 0.165
Cl 0.410 0.802 0.370
Cl 0.484 0.022 0.158
Cl 0.333 0.543 0.150
Cl 0.487 0.561 0.388
Cl 0.421 0.261 0.135
Cl 0.234 0.344 0.360
Cl 0.660 0.483 0.154
Cl 0.164 0.086 0.152
Cl 0.000 0.909 0.370
Cl 0.733 0.738 0.370
Cl 0.559 0.286 0.381
Cl 0.895 0.919 0.155
Zr has 2 to 5 Cl at 2.34–2.74 Å (uncounted ones from 2.62, among them N); N–N contacts of 1.10 Å.
By those neighbours, the Zr polyhedra share corners and edges with one another and form chains; no two Se share an anion; no two Xe share an anion. All the bonds between cations and anions together form isolated groups and chains.

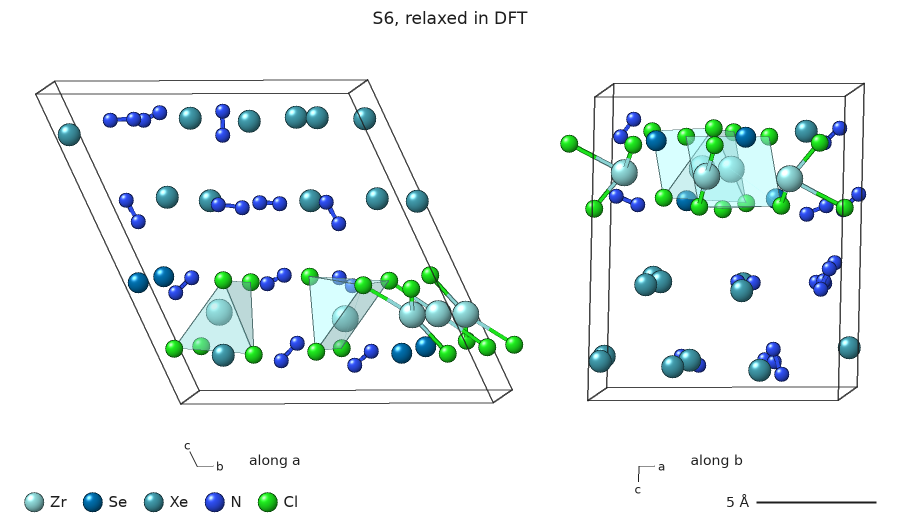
S6, relaxed in DFT, seen along a (left) and along b (right), with its conventional cell outlined. Polyhedra are drawn round Zr where four to nine neighbours enclose it.

Volume 31.45 Å³/atom. Energy +0.2 meV/atom above DFT's lowest, where the learned potential had +0.2 above its own lowest of these.
On the final k-mesh, 3×2×2, the largest force is 0.025 eV/Å.
The gap is 2.18 eV, and direct to within 0.005 eV.
The valence top lies at k = (0.333, 0.000, 0.000) in the calculated cell's axes, and is 76% Se p, 8% Cl p, 7% Xe p and 6% Zr d. Its inverse masses along x, y and z are 0.21, 0.04 and 0.11 per electron mass.
The conduction bottom lies at k = (0.333, 0.500, 0.500) in the calculated cell's axes, and is 73% Zr d, 11% Se p, 4% Zr s, 4% N p and 4% Se d. Its inverse masses along x, y and z are 0.41, 0.01 and 0.02 per electron mass.
The relaxation and the bands in r²SCAN+rVV10 took 5957 s on 16 CPU cores (AMD EPYC).
In our DFT code, on that code's own k-mesh, r²SCAN without rVV10 gives a gap of 2.14 eV and the hybrid with 39.2% exact exchange 4.52 eV. That share is 1/ε∞, with ε∞ = 2.55 from r²SCAN's linear response for F1-1, since this one's own ε∞ wasn't calculated. Adding the shift gives 4.55 eV.
The density of states per eV and atom, smeared by 0.1 eV, against the energy in eV from the valence top. An orbital's share counts only what lies in the atoms' spheres. Energies with no states are left out. Columns: total, N s, N p, Cl p, Se p, Zr d, Xe p.
-7.6: 0.07 0.04 0.01 0.00 0.00 0.00 0.00
-7.4: 0.49 0.27 0.09 0.00 0.00 0.00 0.00
-7.2: 0.81 0.44 0.15 0.00 0.00 0.00 0.00
-7.0: 0.37 0.20 0.07 0.00 0.00 0.00 0.00
-6.8: 0.01 0.01 0.00 0.00 0.00 0.00 0.00
-6.4: 0.01 0.00 0.01 0.00 0.00 0.00 0.00
-6.2: 0.32 0.00 0.23 0.00 0.00 0.00 0.00
-6.0: 0.35 0.00 0.25 0.00 0.00 0.00 0.00
-5.8: 0.01 0.00 0.01 0.00 0.00 0.00 0.00
-5.6: 0.01 0.00 0.01 0.00 0.00 0.00 0.00
-5.4: 0.23 0.02 0.15 0.00 0.00 0.00 0.00
-5.2: 0.72 0.01 0.50 0.00 0.00 0.00 0.00
-5.0: 1.26 0.01 0.89 0.00 0.00 0.00 0.00
-4.8: 1.25 0.00 0.90 0.00 0.00 0.00 0.00
-4.6: 0.38 0.00 0.28 0.00 0.00 0.00 0.00
-4.4: 0.12 0.00 0.01 0.03 0.00 0.00 0.00
-4.2: 0.27 0.00 0.03 0.07 0.00 0.01 0.00
-4.0: 0.54 0.02 0.18 0.09 0.00 0.02 0.00
-3.8: 0.75 0.04 0.36 0.07 0.00 0.01 0.01
-3.6: 0.93 0.05 0.47 0.08 0.00 0.01 0.01
-3.4: 0.59 0.02 0.16 0.11 0.01 0.02 0.00
-3.2: 0.48 0.00 0.03 0.13 0.01 0.02 0.01
-3.0: 0.43 0.00 0.01 0.13 0.01 0.02 0.01
-2.8: 0.61 0.00 0.02 0.18 0.02 0.04 0.01
-2.6: 0.51 0.00 0.01 0.15 0.02 0.03 0.02
-2.4: 0.70 0.00 0.01 0.18 0.03 0.02 0.08
-2.2: 0.90 0.00 0.01 0.15 0.03 0.02 0.25
-2.0: 1.23 0.00 0.01 0.16 0.03 0.02 0.45
-1.8: 1.18 0.00 0.01 0.13 0.03 0.02 0.49
-1.6: 1.30 0.00 0.01 0.08 0.04 0.02 0.66
-1.4: 1.54 0.00 0.01 0.09 0.05 0.02 0.81
-1.2: 1.70 0.00 0.01 0.15 0.06 0.02 0.85
-1.0: 1.19 0.00 0.00 0.17 0.07 0.02 0.45
-0.8: 0.63 0.00 0.00 0.09 0.11 0.02 0.13
-0.6: 0.36 0.00 0.00 0.04 0.10 0.02 0.03
-0.4: 0.03 0.00 0.00 0.00 0.01 0.00 0.00
-0.2: 0.27 0.00 0.00 0.02 0.10 0.01 0.01
0.0: 0.23 0.00 0.00 0.01 0.09 0.01 0.01
0.2: 0.01 0.00 0.00 0.00 0.01 0.00 0.00
2.0: 0.02 0.00 0.00 0.00 0.00 0.01 0.00
2.2: 0.13 0.00 0.00 0.00 0.01 0.05 0.00
2.4: 0.05 0.00 0.00 0.00 0.00 0.02 0.00
2.6: 0.14 0.00 0.00 0.01 0.00 0.06 0.00
2.8: 0.09 0.00 0.00 0.00 0.00 0.04 0.00
3.0: 0.19 0.00 0.00 0.01 0.01 0.09 0.00
3.2: 0.38 0.00 0.02 0.01 0.02 0.17 0.00
3.4: 0.26 0.00 0.02 0.01 0.02 0.11 0.00
3.6: 0.61 0.00 0.02 0.03 0.01 0.30 0.00
3.8: 0.66 0.00 0.05 0.03 0.02 0.30 0.00
4.0: 0.12 0.00 0.02 0.00 0.00 0.04 0.00
4.2: 0.25 0.00 0.10 0.00 0.01 0.04 0.00
4.4: 0.33 0.00 0.13 0.00 0.01 0.06 0.00
4.6: 0.10 0.00 0.04 0.00 0.00 0.02 0.00
4.8: 0.17 0.00 0.05 0.00 0.00 0.04 0.00
5.0: 0.71 0.00 0.28 0.01 0.01 0.10 0.00
5.2: 1.20 0.00 0.56 0.01 0.01 0.11 0.00
5.4: 1.29 0.00 0.60 0.02 0.01 0.13 0.00
5.6: 1.17 0.00 0.47 0.03 0.01 0.20 0.00
5.8: 0.47 0.00 0.13 0.02 0.01 0.13 0.00
6.0: 0.09 0.00 0.01 0.01 0.00 0.04 0.00
6.2: 0.12 0.00 0.00 0.00 0.01 0.06 0.00
6.4: 0.04 0.00 0.00 0.00 0.01 0.02 0.00
6.6: 0.01 0.00 0.00 0.00 0.00 0.00 0.00
6.8: 0.03 0.00 0.00 0.00 0.00 0.00 0.00
7.0: 0.07 0.00 0.00 0.00 0.00 0.00 0.00
7.2: 0.10 0.00 0.00 0.00 0.00 0.00 0.00
7.4: 0.07 0.00 0.00 0.00 0.00 0.00 0.00
7.6: 0.13 0.00 0.00 0.00 0.00 0.00 0.00
7.8: 0.36 0.00 0.01 0.00 0.00 0.00 0.01
8.0: 0.59 0.01 0.01 0.01 0.00 0.01 0.01

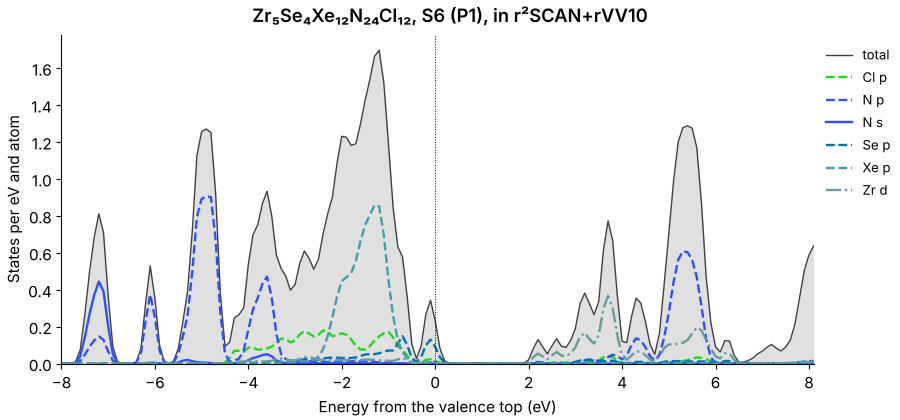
Density of states of S6, smeared by 0.1 eV. The gap on the k-mesh is 2.18 eV. The valence top has most weight on Se p, and the conduction bottom on Zr d. No bands along a path were calculated for this cell of 57 atoms.

S680, an ordered state, has 57 atoms in the cell that was calculated.
Relaxed:
P1; a 9.432, b 12.260, c 17.048, α 94.3, β 99.2, γ 98.5
Zr 0.436 0.341 0.540
Zr 0.370 0.566 0.201
Zr 0.529 0.361 0.348
Zr 0.695 0.566 0.649
Zr 0.475 0.599 0.461
Se 0.590 0.574 0.328
Se 0.680 0.446 0.494
Se 0.397 0.540 0.598
Se 0.291 0.411 0.410
Xe 0.297 0.766 0.756
Xe 0.155 0.215 0.969
Xe 0.042 0.112 0.366
Xe 0.072 0.887 0.542
Xe 0.751 0.527 0.134
Xe 0.553 0.410 0.897
Xe 0.879 0.203 0.568
Xe 0.536 0.981 0.616
Xe 0.010 0.558 0.904
Xe 0.747 0.987 0.162
Xe 0.304 0.036 0.198
Xe 0.568 0.741 0.977
N 0.833 0.252 0.818
N 0.065 0.745 0.096
N 0.559 0.175 0.021
N 0.684 0.897 0.400
N 0.816 0.176 0.777
N 0.998 0.807 0.077
N 0.558 0.218 0.079
N 0.649 0.971 0.375
N 0.916 0.779 0.293
N 0.299 0.941 0.977
N 0.692 0.997 0.889
N 0.331 0.083 0.803
N 0.032 0.809 0.296
N 0.199 0.888 0.945
N 0.780 0.022 0.940
N 0.428 0.132 0.788
N 0.038 0.585 0.463
N 0.967 0.573 0.404
N 0.214 0.416 0.752
N 0.155 0.333 0.758
N 0.923 0.890 0.734
N 0.967 0.952 0.786
N 0.929 0.275 0.128
N 0.006 0.276 0.184
Cl 0.945 0.560 0.662
Cl 0.709 0.274 0.300
Cl 0.683 0.662 0.770
Cl 0.378 0.352 0.213
Cl 0.470 0.195 0.430
Cl 0.688 0.721 0.560
Cl 0.449 0.756 0.199
Cl 0.620 0.368 0.676
Cl 0.331 0.513 0.064
Cl 0.353 0.745 0.425
Cl 0.146 0.559 0.242
Cl 0.284 0.207 0.593
Zr has 2 to 4 Cl at 2.32–2.66 Å; N–N contacts of 1.10 Å.
By those neighbours, the Zr polyhedra share corners with one another and form isolated groups; no two Se share an anion; no two Xe share an anion. All the bonds between cations and anions together form isolated groups.
Volume 33.59 Å³/atom. Energy +17.8 meV/atom above DFT's lowest, where the learned potential had +14.4 above its own lowest of these.
On the final k-mesh, 3×2×2, the largest force is 0.022 eV/Å.
The gap is 2.48 eV, and direct to within 0.005 eV.
The valence top lies at k = (0.000, 0.000, 0.000) in the calculated cell's axes, and is 74% Se p, 11% Cl p and 9% Zr d. Its inverse masses along x, y and z are 0.09, 0.01 and 0.03 per electron mass.
The conduction bottom lies at k = (0.333, 0.000, 0.000) in the calculated cell's axes, and is 82% Zr d, 10% Cl p and 5% Se p. Its inverse masses along x, y and z are 0.01, 0.01 and 0.01 per electron mass.
The relaxation and the bands in r²SCAN+rVV10 took 6179 s on 16 CPU cores (AMD EPYC).
In our DFT code, on that code's own k-mesh, r²SCAN without rVV10 gives a gap of 2.48 eV and the hybrid with 39.2% exact exchange 5.01 eV. That share is 1/ε∞, with ε∞ = 2.55 from r²SCAN's linear response for F1-1, since this one's own ε∞ wasn't calculated. Adding the shift gives 5.00 eV.

S7, an ordered state, has 57 atoms in the cell that was calculated.
Its relaxation, from the learned potential's structure, with the volume in Å³/atom, the pressure in GPa, the largest force in eV/Å and the energy in meV/atom above the last step's:
31.602 +0.19 0.211 +0.51
30.974 +0.33 0.217 +0.71
31.492 -0.02 0.040 0.00
Relaxed:
P1; a 10.531, b 13.105, c 13.725, α 83.2, β 72.9, γ 85.1
Zr 0.924 0.179 0.726
Zr 0.179 0.947 0.711
Zr 0.517 0.816 0.743
Zr 0.776 0.587 0.741
Zr 0.847 0.885 0.725
Se 0.599 0.935 0.833
Se 0.745 0.774 0.616
Se 0.094 0.834 0.616
Se 0.952 0.986 0.841
Xe 0.625 0.975 0.101
Xe 0.966 0.757 0.086
Xe 0.598 0.295 0.119
Xe 0.944 0.411 0.126
Xe 0.298 0.546 0.127
Xe 0.990 0.884 0.351
Xe 0.617 0.768 0.359
Xe 0.944 0.559 0.377
Xe 0.160 0.548 0.855
Xe 0.650 0.099 0.377
Xe 0.589 0.437 0.385
Xe 0.978 0.093 0.095
N 0.293 0.104 0.874
N 0.305 0.267 0.373
N 0.500 0.188 0.656
N 0.318 0.409 0.633
N 0.260 0.228 0.136
N 0.028 0.169 0.361
N 0.409 0.332 0.858
N 0.432 0.692 0.642
N 0.312 0.008 0.315
N 0.651 0.617 0.116
N 0.273 0.692 0.388
N 0.302 0.851 0.127
N 0.291 0.900 0.059
N 0.323 0.981 0.392
N 0.608 0.686 0.081
N 0.273 0.609 0.405
N 0.446 0.386 0.897
N 0.951 0.229 0.355
N 0.309 0.160 0.098
N 0.392 0.644 0.599
N 0.249 0.340 0.359
N 0.582 0.237 0.614
N 0.258 0.369 0.598
N 0.260 0.061 0.823
Cl 0.847 0.053 0.614
Cl 0.847 0.723 0.844
Cl 0.706 0.199 0.831
Cl 0.931 0.306 0.589
Cl 0.773 0.469 0.884
Cl 0.666 0.500 0.653
Cl 0.033 0.260 0.821
Cl 0.528 0.653 0.851
Cl 0.434 0.940 0.616
Cl 0.170 0.114 0.611
Cl 0.996 0.565 0.640
Cl 0.262 0.819 0.836
Zr has 2 to 5 Cl at 2.34–2.73 Å (uncounted ones from 2.62, among them N); N–N contacts of 1.10 Å.
By those neighbours, the Zr polyhedra share corners and edges with one another and form chains; no two Se share an anion; no two Xe share an anion. All the bonds between cations and anions together form isolated groups and chains.

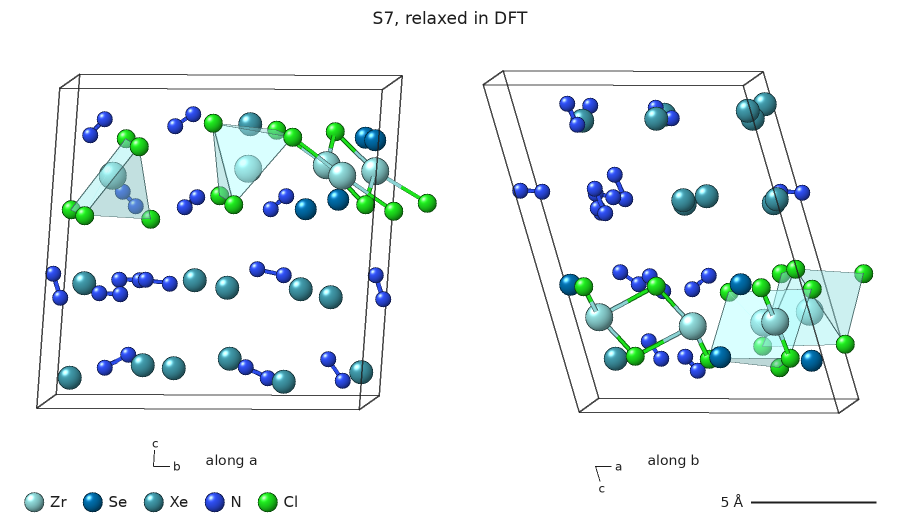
S7, relaxed in DFT, seen along a (left) and along b (right), with its conventional cell outlined. Polyhedra are drawn round Zr where four to nine neighbours enclose it.

Volume 31.49 Å³/atom. Energy +0.6 meV/atom above DFT's lowest, where the learned potential had +0.3 above its own lowest of these.
On the final k-mesh, 3×2×2, the largest force is 0.038 eV/Å.
The gap is 2.18 eV, and direct to within 0.005 eV.
The valence top lies at k = (0.333, 0.000, 0.000) in the calculated cell's axes, and is 76% Se p, 9% Cl p, 6% Zr d and 6% Xe p. Its inverse masses along x, y and z are 0.24, 0.02 and 0.05 per electron mass.
The conduction bottom lies at k = (0.333, 0.500, 0.000) in the calculated cell's axes, and is 73% Zr d, 11% Se p, 4% N p, 4% Zr s and 4% Se d. Its inverse masses along x, y and z are 0.41, 0.01 and 0.02 per electron mass.
The relaxation and the bands in r²SCAN+rVV10 took 3412 s on 16 CPU cores (AMD EPYC).
In our DFT code, on that code's own k-mesh, r²SCAN without rVV10 gives a gap of 2.15 eV and the hybrid with 39.2% exact exchange 4.52 eV. That share is 1/ε∞, with ε∞ = 2.55 from r²SCAN's linear response for F1-1, since this one's own ε∞ wasn't calculated. Adding the shift gives 4.56 eV.
The density of states per eV and atom, smeared by 0.1 eV, against the energy in eV from the valence top. An orbital's share counts only what lies in the atoms' spheres. Energies with no states are left out. Columns: total, N s, N p, Cl p, Se p, Zr d, Xe p.
-7.6: 0.02 0.01 0.00 0.00 0.00 0.00 0.00
-7.4: 0.41 0.22 0.07 0.00 0.00 0.00 0.00
-7.2: 1.00 0.55 0.18 0.00 0.00 0.00 0.00
-7.0: 0.33 0.18 0.06 0.00 0.00 0.00 0.00
-6.8: 0.01 0.00 0.00 0.00 0.00 0.00 0.00
-6.4: 0.02 0.00 0.02 0.00 0.00 0.00 0.00
-6.2: 0.36 0.00 0.26 0.00 0.00 0.00 0.00
-6.0: 0.31 0.00 0.22 0.00 0.00 0.00 0.00
-5.8: 0.02 0.00 0.01 0.00 0.00 0.00 0.00
-5.6: 0.02 0.00 0.01 0.00 0.00 0.00 0.00
-5.4: 0.20 0.02 0.13 0.00 0.00 0.00 0.00
-5.2: 0.48 0.01 0.33 0.00 0.00 0.00 0.00
-5.0: 1.51 0.00 1.07 0.00 0.00 0.00 0.00
-4.8: 1.24 0.00 0.89 0.00 0.00 0.00 0.00
-4.6: 0.39 0.00 0.28 0.00 0.00 0.00 0.00
-4.4: 0.12 0.00 0.02 0.03 0.00 0.00 0.00
-4.2: 0.25 0.00 0.02 0.07 0.00 0.01 0.00
-4.0: 0.42 0.01 0.12 0.08 0.00 0.01 0.00
-3.8: 0.82 0.04 0.39 0.08 0.00 0.01 0.01
-3.6: 0.98 0.05 0.50 0.08 0.00 0.01 0.01
-3.4: 0.55 0.02 0.16 0.10 0.01 0.02 0.00
-3.2: 0.46 0.00 0.03 0.13 0.01 0.02 0.00
-3.0: 0.41 0.00 0.02 0.12 0.01 0.02 0.01
-2.8: 0.66 0.00 0.02 0.19 0.02 0.04 0.01
-2.6: 0.53 0.00 0.01 0.15 0.02 0.03 0.02
-2.4: 0.71 0.00 0.01 0.18 0.03 0.02 0.08
-2.2: 0.93 0.00 0.01 0.14 0.03 0.02 0.29
-2.0: 1.28 0.00 0.01 0.18 0.03 0.02 0.45
-1.8: 1.05 0.00 0.01 0.12 0.03 0.02 0.42
-1.6: 1.21 0.00 0.01 0.07 0.04 0.02 0.61
-1.4: 1.54 0.00 0.01 0.10 0.05 0.02 0.80
-1.2: 1.59 0.00 0.01 0.14 0.05 0.02 0.78
-1.0: 1.28 0.00 0.00 0.16 0.07 0.01 0.53
-0.8: 0.80 0.00 0.00 0.11 0.12 0.02 0.21
-0.6: 0.37 0.00 0.00 0.05 0.10 0.02 0.03
-0.4: 0.03 0.00 0.00 0.00 0.01 0.00 0.00
-0.2: 0.27 0.00 0.00 0.02 0.10 0.01 0.00
0.0: 0.23 0.00 0.00 0.01 0.09 0.01 0.01
0.2: 0.01 0.00 0.00 0.00 0.01 0.00 0.00
2.0: 0.02 0.00 0.00 0.00 0.00 0.01 0.00
2.2: 0.13 0.00 0.00 0.00 0.01 0.05 0.00
2.4: 0.05 0.00 0.00 0.00 0.00 0.02 0.00
2.6: 0.14 0.00 0.00 0.01 0.00 0.06 0.00
2.8: 0.09 0.00 0.00 0.00 0.00 0.04 0.00
3.0: 0.19 0.00 0.00 0.01 0.01 0.09 0.00
3.2: 0.38 0.00 0.02 0.01 0.02 0.17 0.00
3.4: 0.26 0.00 0.02 0.01 0.02 0.10 0.00
3.6: 0.54 0.00 0.02 0.03 0.01 0.26 0.00
3.8: 0.73 0.00 0.05 0.04 0.02 0.33 0.00
4.0: 0.13 0.00 0.02 0.01 0.00 0.05 0.00
4.2: 0.23 0.00 0.09 0.00 0.01 0.04 0.00
4.4: 0.34 0.00 0.14 0.00 0.01 0.07 0.00
4.6: 0.11 0.00 0.05 0.00 0.00 0.02 0.00
4.8: 0.11 0.00 0.02 0.00 0.00 0.03 0.00
5.0: 0.64 0.00 0.23 0.01 0.01 0.11 0.00
5.2: 1.28 0.00 0.61 0.01 0.01 0.11 0.00
5.4: 1.43 0.00 0.69 0.02 0.01 0.12 0.00
5.6: 1.03 0.00 0.41 0.03 0.01 0.17 0.00
5.8: 0.50 0.00 0.12 0.03 0.01 0.15 0.00
6.0: 0.11 0.00 0.01 0.01 0.01 0.05 0.00
6.2: 0.14 0.00 0.00 0.00 0.01 0.06 0.00
6.4: 0.03 0.00 0.00 0.00 0.00 0.01 0.00
6.8: 0.02 0.00 0.00 0.00 0.00 0.00 0.00
7.0: 0.06 0.00 0.00 0.00 0.00 0.00 0.00
7.2: 0.09 0.00 0.00 0.00 0.00 0.00 0.00
7.4: 0.11 0.00 0.00 0.00 0.00 0.00 0.00
7.6: 0.13 0.00 0.00 0.00 0.00 0.00 0.00
7.8: 0.32 0.00 0.01 0.00 0.00 0.00 0.01
8.0: 0.53 0.00 0.01 0.01 0.00 0.01 0.01

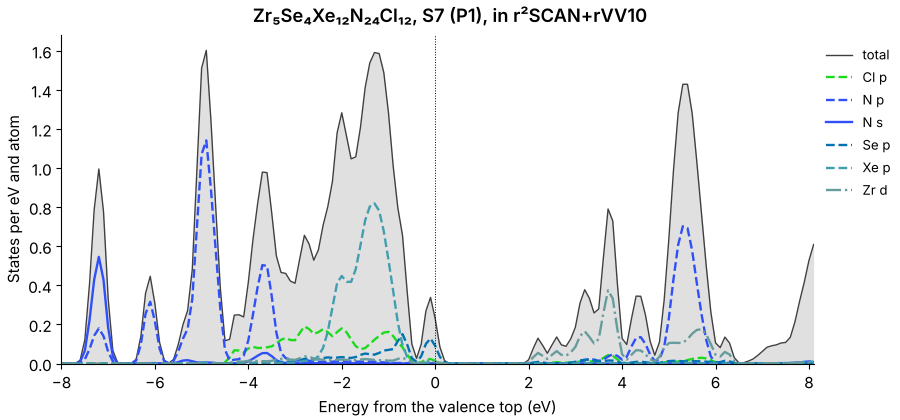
Density of states of S7, smeared by 0.1 eV. The gap on the k-mesh is 2.18 eV. The valence top has most weight on Se p, and the conduction bottom on Zr d. No bands along a path were calculated for this cell of 57 atoms.

S8, an ordered state, has 57 atoms in the cell that was calculated.
Its relaxation, from the learned potential's structure, with the volume in Å³/atom, the pressure in GPa, the largest force in eV/Å and the energy in meV/atom above the last step's:
31.805 +0.17 0.215 +0.57
31.173 +0.32 0.224 +0.73
31.636 -0.01 0.071 +0.07
31.608 -0.03 0.046 +0.05
31.610 -0.01 0.021 0.00
Relaxed:
P1; a 10.511, b 13.152, c 13.829, α 76.7, β 75.6, γ 85.7
Zr 0.656 0.910 0.761
Zr 0.413 0.145 0.735
Zr 0.057 0.270 0.756
Zr 0.814 0.504 0.728
Zr 0.735 0.207 0.744
Se 0.905 0.131 0.859
Se 0.921 0.342 0.623
Se 0.565 0.282 0.630
Se 0.551 0.073 0.868
Xe 0.421 0.538 0.110
Xe 0.688 0.966 0.128
Xe 0.053 0.083 0.121
Xe 0.079 0.411 0.105
Xe 0.721 0.301 0.109
Xe 0.726 0.084 0.383
Xe 0.070 0.853 0.391
Xe 0.760 0.430 0.359
Xe 0.355 0.524 0.831
Xe 0.086 0.191 0.391
Xe 0.123 0.527 0.373
Xe 0.038 0.746 0.131
N 0.250 0.998 0.852
N 0.431 0.698 0.359
N 0.144 0.924 0.675
N 0.340 0.718 0.595
N 0.375 0.833 0.142
N 0.694 0.787 0.392
N 0.087 0.717 0.854
N 0.222 0.417 0.638
N 0.395 0.978 0.355
N 0.379 0.188 0.143
N 0.404 0.329 0.412
N 0.766 0.607 0.098
N 0.707 0.678 0.107
N 0.370 0.005 0.427
N 0.397 0.222 0.060
N 0.436 0.290 0.347
N 0.024 0.650 0.892
N 0.768 0.725 0.378
N 0.350 0.901 0.087
N 0.294 0.473 0.586
N 0.467 0.621 0.346
N 0.073 0.899 0.639
N 0.415 0.774 0.590
N 0.177 0.940 0.899
Cl 0.811 0.067 0.644
Cl 0.659 0.347 0.843
Cl 0.806 0.865 0.865
Cl 0.740 0.822 0.629
Cl 0.721 0.590 0.860
Cl 0.991 0.613 0.635
Cl 0.481 0.803 0.863
Cl 0.980 0.411 0.847
Cl 0.223 0.172 0.640
Cl 0.486 0.002 0.647
Cl 0.673 0.551 0.617
Cl 0.248 0.244 0.851
Zr has 2 to 5 Cl at 2.34–2.73 Å (uncounted ones from 2.63, among them N); N–N contacts of 1.10 Å.
By those neighbours, the Zr polyhedra share corners and edges with one another and form chains; no two Se share an anion; no two Xe share an anion. All the bonds between cations and anions together form isolated groups and chains.

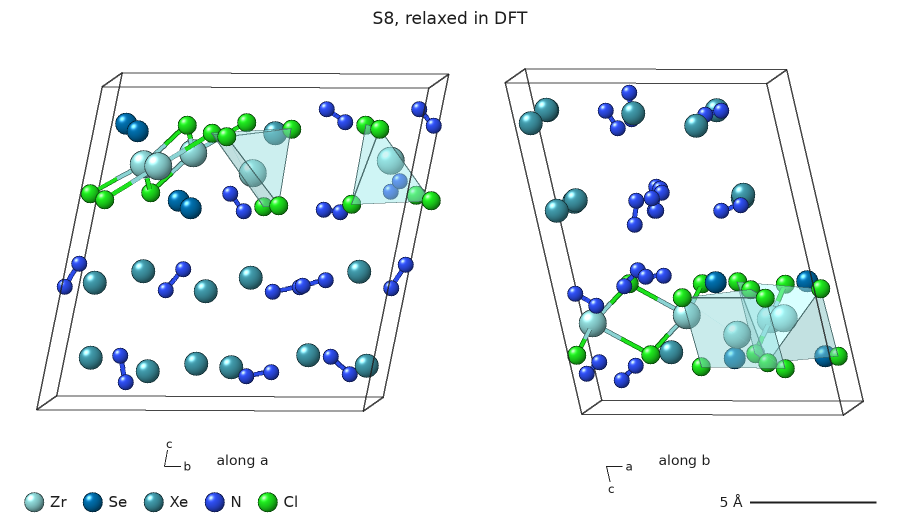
S8, relaxed in DFT, seen along a (left) and along b (right), with its conventional cell outlined. Polyhedra are drawn round Zr where four to nine neighbours enclose it.

Volume 31.61 Å³/atom. Energy +0.6 meV/atom above DFT's lowest, where the learned potential had +0.4 above its own lowest of these.
On the final k-mesh, 3×2×2, the largest force is 0.021 eV/Å.
The gap is 2.19 eV, and direct to within 0.005 eV.
The valence top lies at k = (0.333, 0.000, 0.000) in the calculated cell's axes, and is 76% Se p, 9% Cl p, 7% Xe p and 6% Zr d. Its inverse masses along x, y and z are 0.24, 0.03 and 0.07 per electron mass.
The conduction bottom lies at k = (0.333, 0.000, 0.500) in the calculated cell's axes, and is 73% Zr d, 11% Se p, 4% Se d, 4% Zr s and 4% N p. Its inverse masses along x, y and z are 0.40, 0.00 and 0.01 per electron mass.
The relaxation and the bands in r²SCAN+rVV10 took 11478 s on 16 CPU cores (Intel(R) Xeon(R) Processor @ 2.80GHz).
In our DFT code, on that code's own k-mesh, r²SCAN without rVV10 gives a gap of 2.15 eV and the hybrid with 39.2% exact exchange 4.53 eV. That share is 1/ε∞, with ε∞ = 2.55 from r²SCAN's linear response for F1-1, since this one's own ε∞ wasn't calculated. Adding the shift gives 4.56 eV.
The density of states per eV and atom, smeared by 0.1 eV, against the energy in eV from the valence top. An orbital's share counts only what lies in the atoms' spheres. Energies with no states are left out. Columns: total, N s, N p, Cl p, Se p, Zr d, Xe p.
-7.6: 0.04 0.02 0.01 0.00 0.00 0.00 0.00
-7.4: 0.52 0.28 0.09 0.00 0.00 0.00 0.00
-7.2: 0.85 0.46 0.15 0.00 0.00 0.00 0.00
-7.0: 0.35 0.19 0.06 0.00 0.00 0.00 0.00
-6.8: 0.01 0.01 0.00 0.00 0.00 0.00 0.00
-6.2: 0.28 0.00 0.20 0.00 0.00 0.00 0.00
-6.0: 0.40 0.00 0.28 0.00 0.00 0.00 0.00
-5.8: 0.01 0.00 0.01 0.00 0.00 0.00 0.00
-5.4: 0.14 0.01 0.09 0.00 0.00 0.00 0.00
-5.2: 0.67 0.02 0.46 0.00 0.00 0.00 0.00
-5.0: 1.51 0.00 1.08 0.00 0.00 0.00 0.00
-4.8: 1.18 0.00 0.85 0.00 0.00 0.00 0.00
-4.6: 0.34 0.00 0.25 0.00 0.00 0.00 0.00
-4.4: 0.13 0.00 0.01 0.03 0.00 0.00 0.00
-4.2: 0.26 0.00 0.03 0.07 0.00 0.01 0.00
-4.0: 0.48 0.02 0.16 0.08 0.00 0.01 0.00
-3.8: 0.81 0.04 0.38 0.08 0.00 0.01 0.01
-3.6: 0.89 0.05 0.44 0.08 0.00 0.01 0.01
-3.4: 0.58 0.02 0.17 0.11 0.01 0.02 0.00
-3.2: 0.51 0.00 0.03 0.14 0.01 0.03 0.01
-3.0: 0.43 0.00 0.01 0.13 0.01 0.02 0.01
-2.8: 0.60 0.00 0.01 0.17 0.02 0.03 0.01
-2.6: 0.51 0.00 0.01 0.15 0.02 0.03 0.02
-2.4: 0.69 0.00 0.01 0.17 0.03 0.02 0.08
-2.2: 0.98 0.00 0.01 0.15 0.03 0.02 0.29
-2.0: 1.24 0.00 0.01 0.17 0.03 0.02 0.45
-1.8: 1.04 0.00 0.01 0.12 0.03 0.02 0.42
-1.6: 1.17 0.00 0.01 0.07 0.04 0.02 0.59
-1.4: 1.61 0.00 0.01 0.09 0.05 0.02 0.85
-1.2: 1.78 0.00 0.01 0.15 0.06 0.02 0.90
-1.0: 1.27 0.00 0.00 0.18 0.07 0.02 0.50
-0.8: 0.62 0.00 0.00 0.11 0.11 0.02 0.10
-0.6: 0.35 0.00 0.00 0.04 0.10 0.02 0.02
-0.4: 0.02 0.00 0.00 0.00 0.01 0.00 0.00
-0.2: 0.26 0.00 0.00 0.02 0.10 0.01 0.00
0.0: 0.24 0.00 0.00 0.02 0.09 0.01 0.01
0.2: 0.01 0.00 0.00 0.00 0.01 0.00 0.00
2.0: 0.02 0.00 0.00 0.00 0.00 0.01 0.00
2.2: 0.13 0.00 0.00 0.00 0.01 0.05 0.00
2.4: 0.05 0.00 0.00 0.00 0.00 0.02 0.00
2.6: 0.14 0.00 0.00 0.01 0.00 0.06 0.00
2.8: 0.09 0.00 0.00 0.00 0.00 0.04 0.00
3.0: 0.17 0.00 0.00 0.01 0.01 0.08 0.00
3.2: 0.37 0.00 0.01 0.01 0.02 0.16 0.00
3.4: 0.29 0.00 0.02 0.01 0.02 0.12 0.00
3.6: 0.57 0.00 0.02 0.03 0.01 0.28 0.00
3.8: 0.67 0.00 0.05 0.04 0.02 0.31 0.00
4.0: 0.15 0.00 0.02 0.01 0.00 0.06 0.00
4.2: 0.21 0.00 0.08 0.00 0.00 0.04 0.00
4.4: 0.35 0.00 0.14 0.00 0.01 0.07 0.00
4.6: 0.12 0.00 0.05 0.00 0.00 0.02 0.00
4.8: 0.12 0.00 0.03 0.00 0.00 0.03 0.00
5.0: 0.76 0.00 0.31 0.01 0.01 0.10 0.00
5.2: 1.27 0.00 0.61 0.01 0.01 0.11 0.00
5.4: 1.23 0.00 0.58 0.02 0.01 0.12 0.00
5.6: 1.00 0.00 0.37 0.03 0.01 0.19 0.00
5.8: 0.60 0.00 0.18 0.03 0.01 0.15 0.00
6.0: 0.10 0.00 0.01 0.01 0.00 0.04 0.00
6.2: 0.12 0.00 0.00 0.00 0.01 0.05 0.00
6.4: 0.05 0.00 0.00 0.00 0.01 0.02 0.00
6.6: 0.01 0.00 0.00 0.00 0.00 0.00 0.00
6.8: 0.03 0.00 0.00 0.00 0.00 0.00 0.00
7.0: 0.07 0.00 0.00 0.00 0.00 0.00 0.00
7.2: 0.09 0.00 0.00 0.00 0.00 0.00 0.00
7.4: 0.10 0.00 0.00 0.00 0.00 0.00 0.00
7.6: 0.14 0.00 0.00 0.00 0.00 0.00 0.00
7.8: 0.33 0.00 0.01 0.00 0.00 0.00 0.01
8.0: 0.54 0.00 0.01 0.01 0.00 0.01 0.01

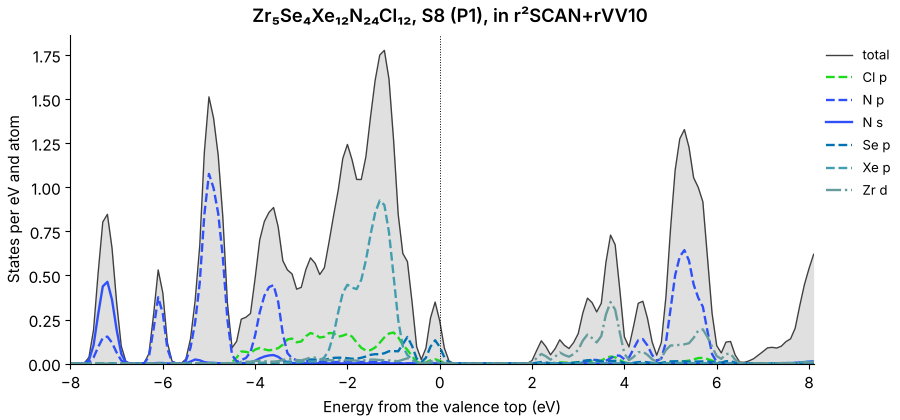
Density of states of S8, smeared by 0.1 eV. The gap on the k-mesh is 2.19 eV. The valence top has most weight on Se p, and the conduction bottom on Zr d. No bands along a path were calculated for this cell of 57 atoms.
